# The electronic structure of MnAg2B12O21, state by state

The nominal charges in MnAg2B12O21 are Mn +2, Ag +2, B +3 and O -2. A search with a learned interatomic potential found its low states, of which a few were chosen to stand for the rest. The states were relaxed in DFT (VASP 6.6.1, r²SCAN+rVV10, PAW, a cutoff of 600 eV, no spin-orbit coupling and no U), keeping their symmetry. They were picked by the potential's energies, as the lowest states of the close polymorphs and of some unlike ones, with samples of the orderings, so some low states are left out. The relaxations used a coarser k-mesh than the final energies and bands. Spins started parallel, so other magnetic orders weren't tried here. A structure is given by its space group, its conventional cell in Å and degrees, and one atom of each site, with its Wyckoff position and fractional coordinates. Wave vectors and meshes refer to the primitive cell that was calculated, which isn't always the one printed. An atom's neighbours are those within 1.2 times the distance of its nearest, with each distance scaled by the two atoms' covalent radii, and any within the sum of those radii.

F1-1, one ordering of polymorph F1, has 36 atoms in the cell that was calculated.
Its relaxation, from the learned potential's structure, with the volume in Å³/atom, the pressure in GPa, the largest force in eV/Å and the energy in meV/atom above the last step's:
10.242 +0.79 0.307 +0.61
10.437 -0.42 0.313 +1.12
10.288 -0.10 0.051 +0.02
10.281 -0.02 0.023 0.00
Relaxed:
P1; a 6.762, b 7.136, c 8.355, α 67.7, β 82.8, γ 88.3
Mn 0.977 0.051 0.017
Ag 0.548 0.534 0.455
Ag 0.997 0.541 0.000
B 0.884 0.635 0.618
B 0.294 0.763 0.161
B 0.585 0.306 0.128
B 0.824 0.222 0.342
B 0.188 0.806 0.624
B 0.405 0.775 0.859
B 0.111 0.433 0.373
B 0.689 0.307 0.832
B 0.343 0.278 0.954
B 0.911 0.207 0.623
B 0.646 0.801 0.034
B 0.035 0.912 0.352
O 0.020 0.677 0.717
O 0.257 0.767 0.988
O 0.732 0.300 0.000
O 0.977 0.403 0.275
O 0.145 0.283 0.933
O 0.842 0.805 0.055
O 0.843 0.162 0.799
O 0.150 0.907 0.189
O 0.265 0.567 0.307
O 0.728 0.503 0.689
O 0.636 0.305 0.278
O 0.357 0.790 0.701
O 0.084 0.320 0.551
O 0.486 0.246 0.837
O 0.600 0.765 0.890
O 0.176 0.936 0.461
O 0.794 0.152 0.530
O 0.391 0.320 0.093
O 0.501 0.823 0.153
O 0.913 0.727 0.444
O 0.903 0.075 0.277
Mn has 5 O at 1.88–2.24 Å; Ag has 5 or 6 O at 2.11–2.83 Å; B has 3 or 4 O at 1.33–1.56 Å.
By those neighbours, no two Mn share an anion; no two Ag share an anion; the B polyhedra share corners with one another and form sheets. All the bonds between cations and anions together form a three-dimensional network.

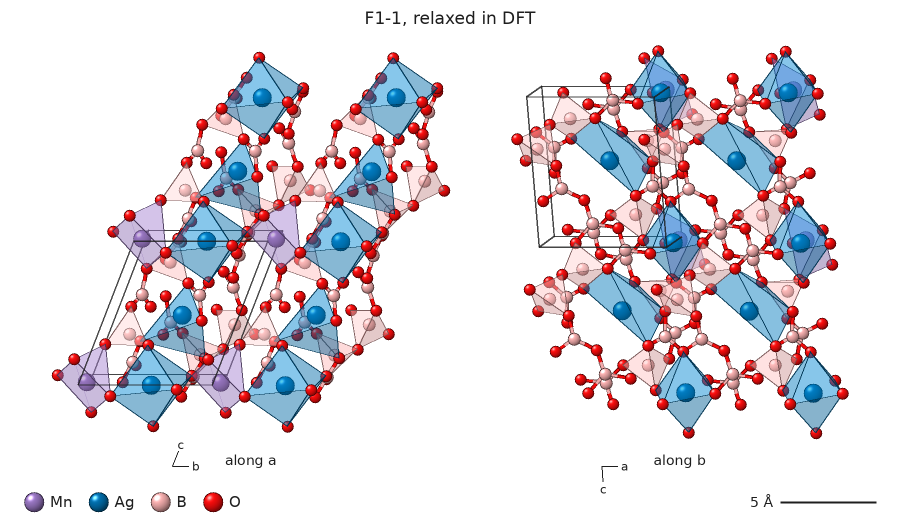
F1-1, relaxed in DFT, seen along a (left) and along b (right), with its conventional cell outlined. Polyhedra are drawn round Mn, Ag and B where four to nine neighbours enclose it.

Volume 10.28 Å³/atom. Energy +14.6 meV/atom above DFT's lowest, where the learned potential had +10.3 above its own lowest of these.
On the final k-mesh, 4×4×3, the largest force is 0.024 eV/Å.
The gap is 0.34 eV, and the smallest direct one 0.38 eV.
The valence top lies at k = (0.000, 0.000, 0.000) in the calculated cell's axes in the up spin, and is 62% Ag d, 32% O p and 3% Mn d. Its inverse masses along x, y and z are 0.13, 0.16 and 0.27 per electron mass.
The conduction bottom lies at k = (0.000, 0.000, 0.333) in the calculated cell's axes in the down spin, and is 56% Ag d, 35% O p and 4% Mn d. Its inverse masses along x, y and z are 0.16, 0.40 and 0.08 per electron mass.
The net moment's size is 5.00 μB for the 36 atoms, with O 0.00 to 0.14, Mn 3.63 and Ag 0.00 to 0.53 in the atoms' spheres.
The relaxation and the bands in r²SCAN+rVV10 took 5916 s on 16 CPU cores (Intel(R) Xeon(R) Processor).
The density of states per eV and atom, smeared by 0.1 eV, against the energy in eV from the valence top. An orbital's share counts only what lies in the atoms' spheres. Energies with no states are left out. Columns: total, B p, O p, Mn d, Ag d, up, down.
-8.0: 0.29 0.05 0.17 0.00 0.00 0.14 0.15
-7.8: 0.40 0.09 0.24 0.00 0.00 0.20 0.20
-7.6: 0.34 0.08 0.20 0.00 0.00 0.17 0.17
-7.4: 0.37 0.09 0.22 0.00 0.01 0.21 0.17
-7.2: 0.30 0.06 0.18 0.00 0.01 0.15 0.15
-7.0: 0.28 0.06 0.16 0.00 0.01 0.15 0.13
-6.8: 0.37 0.07 0.21 0.00 0.01 0.20 0.17
-6.6: 0.33 0.06 0.19 0.00 0.01 0.15 0.18
-6.4: 0.31 0.05 0.18 0.00 0.01 0.16 0.15
-6.2: 0.33 0.05 0.19 0.00 0.01 0.17 0.16
-6.0: 0.35 0.05 0.20 0.00 0.01 0.19 0.16
-5.8: 0.44 0.05 0.25 0.01 0.01 0.22 0.22
-5.6: 0.48 0.06 0.27 0.01 0.01 0.25 0.23
-5.4: 0.45 0.06 0.25 0.01 0.01 0.22 0.23
-5.2: 0.38 0.05 0.21 0.01 0.02 0.19 0.18
-5.0: 0.34 0.04 0.19 0.01 0.01 0.16 0.18
-4.8: 0.35 0.04 0.19 0.01 0.02 0.17 0.18
-4.6: 0.31 0.03 0.17 0.01 0.02 0.15 0.16
-4.4: 0.29 0.02 0.15 0.01 0.02 0.16 0.12
-4.2: 0.29 0.02 0.16 0.01 0.02 0.15 0.14
-4.0: 0.34 0.02 0.18 0.01 0.03 0.20 0.14
-3.8: 0.46 0.03 0.24 0.02 0.06 0.25 0.21
-3.6: 0.47 0.03 0.25 0.02 0.06 0.24 0.23
-3.4: 0.51 0.03 0.26 0.02 0.08 0.27 0.24
-3.2: 0.58 0.03 0.28 0.02 0.13 0.32 0.26
-3.0: 0.67 0.03 0.33 0.02 0.15 0.35 0.32
-2.8: 0.70 0.03 0.39 0.02 0.11 0.33 0.36
-2.6: 0.68 0.03 0.40 0.02 0.08 0.31 0.37
-2.4: 0.70 0.02 0.42 0.02 0.07 0.35 0.35
-2.2: 0.88 0.03 0.56 0.03 0.07 0.47 0.41
-2.0: 0.88 0.03 0.59 0.03 0.05 0.42 0.46
-1.8: 0.79 0.02 0.53 0.03 0.04 0.40 0.39
-1.6: 0.65 0.01 0.44 0.02 0.04 0.33 0.32
-1.4: 0.47 0.01 0.32 0.02 0.03 0.20 0.27
-1.2: 0.33 0.01 0.20 0.03 0.03 0.16 0.17
-1.0: 0.39 0.01 0.15 0.05 0.12 0.26 0.13
-0.8: 0.68 0.01 0.22 0.03 0.33 0.41 0.26
-0.6: 0.48 0.01 0.18 0.02 0.21 0.22 0.26
-0.4: 0.52 0.01 0.15 0.03 0.27 0.29 0.23
-0.2: 0.25 0.00 0.08 0.03 0.10 0.18 0.07
0.0: 0.20 0.00 0.04 0.00 0.12 0.10 0.09
0.2: 0.02 0.00 0.01 0.00 0.01 0.01 0.02
0.4: 0.10 0.00 0.03 0.00 0.05 0.00 0.10
0.6: 0.03 0.00 0.01 0.00 0.02 0.00 0.03
1.8: 0.02 0.00 0.01 0.01 0.00 0.02 0.00
2.0: 0.11 0.00 0.03 0.06 0.00 0.11 0.00
2.2: 0.01 0.00 0.00 0.01 0.00 0.01 0.00
3.2: 0.09 0.00 0.01 0.07 0.00 0.00 0.09
3.4: 0.15 0.00 0.01 0.12 0.00 0.00 0.15
3.6: 0.24 0.00 0.02 0.19 0.00 0.00 0.24
3.8: 0.06 0.00 0.00 0.05 0.00 0.00 0.06
4.2: 0.09 0.00 0.01 0.06 0.00 0.00 0.09
4.4: 0.05 0.00 0.01 0.03 0.00 0.00 0.04
4.6: 0.01 0.00 0.00 0.00 0.00 0.01 0.00
4.8: 0.05 0.00 0.00 0.00 0.00 0.02 0.02
5.0: 0.10 0.00 0.01 0.00 0.00 0.05 0.05
5.2: 0.10 0.00 0.01 0.00 0.00 0.05 0.05
5.4: 0.01 0.00 0.00 0.00 0.00 0.01 0.01
5.8: 0.01 0.00 0.00 0.00 0.00 0.01 0.00
6.0: 0.14 0.03 0.02 0.00 0.00 0.10 0.03
6.2: 0.16 0.03 0.02 0.00 0.00 0.05 0.10
6.4: 0.14 0.02 0.02 0.00 0.00 0.07 0.07
6.6: 0.15 0.03 0.02 0.00 0.00 0.08 0.07
6.8: 0.22 0.05 0.04 0.00 0.00 0.11 0.11
7.0: 0.15 0.04 0.02 0.00 0.00 0.07 0.08
7.2: 0.20 0.05 0.03 0.00 0.00 0.10 0.10
7.4: 0.27 0.06 0.04 0.00 0.00 0.15 0.13
7.6: 0.31 0.08 0.05 0.00 0.00 0.15 0.16
7.8: 0.21 0.05 0.04 0.00 0.00 0.10 0.11
8.0: 0.23 0.05 0.04 0.00 0.00 0.12 0.11
8.2: 0.27 0.06 0.05 0.00 0.00 0.14 0.13
8.4: 0.34 0.08 0.07 0.00 0.00 0.17 0.17
8.6: 0.25 0.05 0.04 0.00 0.00 0.12 0.13
8.8: 0.19 0.03 0.03 0.00 0.00 0.10 0.09
9.0: 0.16 0.02 0.02 0.00 0.00 0.09 0.07
9.2: 0.15 0.02 0.02 0.00 0.00 0.08 0.08
9.4: 0.17 0.02 0.02 0.00 0.00 0.09 0.08
9.6: 0.15 0.01 0.02 0.00 0.00 0.07 0.07
9.8: 0.16 0.01 0.02 0.00 0.00 0.08 0.08
10.0: 0.18 0.02 0.02 0.00 0.00 0.10 0.08
10.2: 0.17 0.02 0.02 0.00 0.00 0.07 0.10
10.4: 0.16 0.01 0.02 0.00 0.00 0.08 0.08
10.6: 0.24 0.02 0.02 0.00 0.00 0.12 0.12
10.8: 0.26 0.03 0.03 0.00 0.00 0.14 0.12
11.0: 0.26 0.03 0.03 0.00 0.00 0.13 0.13
11.2: 0.28 0.03 0.03 0.00 0.00 0.15 0.12
11.4: 0.30 0.04 0.03 0.00 0.00 0.14 0.16
11.6: 0.30 0.04 0.03 0.00 0.00 0.15 0.15
11.8: 0.27 0.04 0.03 0.00 0.00 0.12 0.15
12.0: 0.30 0.05 0.03 0.00 0.00 0.16 0.14
12.2: 0.38 0.07 0.04 0.00 0.00 0.19 0.19
12.4: 0.38 0.07 0.04 0.00 0.00 0.19 0.19
12.6: 0.40 0.07 0.05 0.00 0.00 0.20 0.20
12.8: 0.38 0.07 0.05 0.00 0.00 0.19 0.19
13.0: 0.35 0.06 0.04 0.00 0.00 0.17 0.18
13.2: 0.34 0.05 0.04 0.00 0.00 0.17 0.17
13.4: 0.34 0.06 0.04 0.00 0.00 0.16 0.18
13.6: 0.34 0.06 0.04 0.00 0.00 0.16 0.17

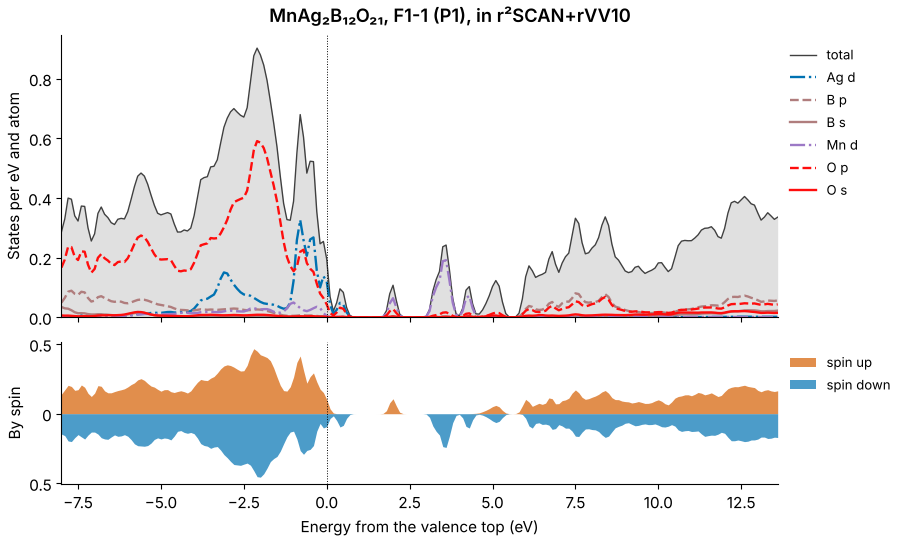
Density of states of F1-1, smeared by 0.1 eV. The gap on the k-mesh is 0.34 eV. The valence top has most weight on Ag d, and the conduction bottom on Ag d. No bands along a path were calculated for this cell of 36 atoms.

F1-SQS, a special quasirandom structure of polymorph F1, has 36 atoms in the cell that was calculated.
Its relaxation, from the learned potential's structure, with the volume in Å³/atom, the pressure in GPa, the largest force in eV/Å and the energy in meV/atom above the last step's:
10.395 +0.69 0.785 +18.55
10.188 +1.93 0.875 +18.91
10.285 +0.03 1.067 +11.96
10.153 +0.10 0.819 +4.60
10.223 -0.08 0.584 +1.99
10.353 -0.64 0.689 +1.27
10.306 -0.38 0.245 +0.31
10.254 +0.40 0.396 +0.47
10.282 +0.04 0.065 +0.05
10.289 -0.04 0.109 +0.05
10.289 -0.09 0.064 +0.01
10.282 +0.02 0.045 0.00
10.285 -0.01 0.023 0.00
Relaxed:
P1; a 6.764, b 7.123, c 8.313, α 109.9, β 99.7, γ 90.8
Mn 0.005 0.469 0.004
Ag 0.001 0.963 0.993
Ag 0.436 0.448 0.436
B 0.121 0.364 0.614
B 0.701 0.248 0.161
B 0.410 0.686 0.147
B 0.170 0.789 0.352
B 0.823 0.182 0.613
B 0.606 0.229 0.844
B 0.890 0.565 0.377
B 0.315 0.681 0.841
B 0.659 0.702 0.984
B 0.101 0.790 0.629
B 0.352 0.222 0.006
B 0.966 0.085 0.346
O 0.986 0.323 0.712
O 0.751 0.285 0.995
O 0.262 0.641 0.996
O 0.017 0.599 0.276
O 0.848 0.661 0.950
O 0.158 0.257 0.030
O 0.177 0.831 0.807
O 0.833 0.097 0.184
O 0.733 0.425 0.314
O 0.280 0.503 0.686
O 0.359 0.714 0.301
O 0.656 0.181 0.685
O 0.924 0.671 0.555
O 0.521 0.753 0.871
O 0.408 0.228 0.856
O 0.830 0.055 0.455
O 0.208 0.859 0.539
O 0.607 0.683 0.130
O 0.488 0.186 0.130
O 0.095 0.273 0.440
O 0.093 0.930 0.279
Mn has 5 O at 1.87–2.13 Å; Ag has 5 O at 2.07–2.68 Å; B has 3 or 4 O at 1.32–1.57 Å.
By those neighbours, no two Mn share an anion; no two Ag share an anion; the B polyhedra share corners with one another and form sheets. All the bonds between cations and anions together form a three-dimensional network.

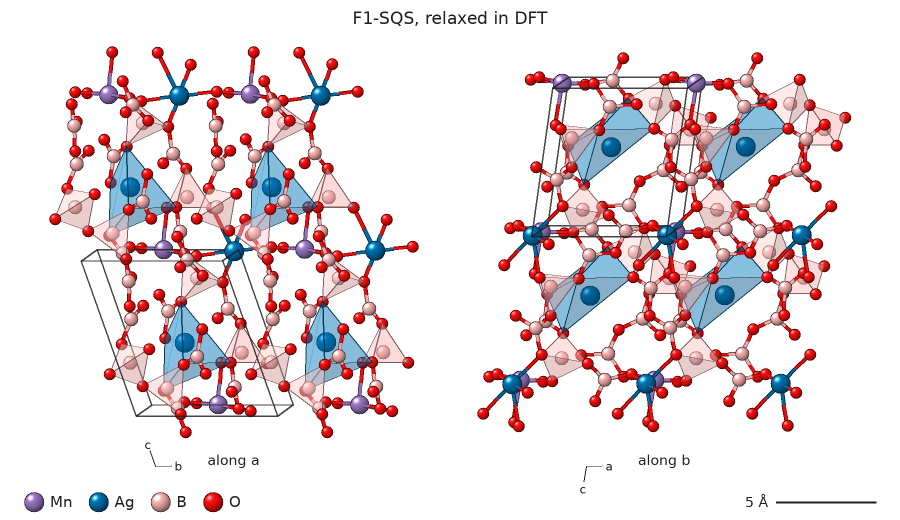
F1-SQS, relaxed in DFT, seen along a (left) and along b (right), with its conventional cell outlined. Polyhedra are drawn round Ag and B where four to nine neighbours enclose it.

Volume 10.29 Å³/atom. Energy +19.6 meV/atom above DFT's lowest, where the learned potential had +25.6 above its own lowest of these.
On the final k-mesh, 4×4×3, the largest force is 0.022 eV/Å.
The gap is 0.57 eV, and the smallest direct one 0.65 eV.
The valence top lies at k = (0.000, 0.000, 0.000) in the calculated cell's axes in the up spin, and is 59% Ag d and 38% O p. Its inverse masses along x, y and z are 0.18, 0.19 and 0.27 per electron mass.
The conduction bottom lies at k = (0.500, 0.000, 0.333) in the calculated cell's axes in the down spin, and is 54% Ag d, 33% O p and 7% Mn d. Its inverse masses along x, y and z are 0.09, 0.88 and 0.10 per electron mass.
The net moment's size is 5.00 μB for the 36 atoms, with O 0.00 to 0.16, Mn 3.70 and Ag 0.00 to 0.50 in the atoms' spheres.
The relaxation and the bands in r²SCAN+rVV10 took 7143 s on 16 CPU cores (AMD EPYC).
The density of states per eV and atom, smeared by 0.1 eV, against the energy in eV from the valence top. An orbital's share counts only what lies in the atoms' spheres. Energies with no states are left out. Columns: total, B p, O p, Mn d, Ag d, up, down.
-8.0: 0.27 0.05 0.16 0.00 0.00 0.13 0.14
-7.8: 0.36 0.08 0.21 0.00 0.00 0.19 0.18
-7.6: 0.43 0.10 0.25 0.00 0.00 0.21 0.22
-7.4: 0.30 0.07 0.17 0.00 0.00 0.15 0.15
-7.2: 0.26 0.05 0.15 0.00 0.01 0.15 0.12
-7.0: 0.34 0.07 0.20 0.00 0.01 0.17 0.17
-6.8: 0.37 0.07 0.22 0.00 0.01 0.19 0.18
-6.6: 0.40 0.07 0.23 0.01 0.01 0.21 0.19
-6.4: 0.40 0.06 0.22 0.01 0.01 0.21 0.19
-6.2: 0.42 0.06 0.23 0.02 0.01 0.25 0.17
-6.0: 0.46 0.06 0.26 0.01 0.01 0.22 0.24
-5.8: 0.47 0.06 0.27 0.01 0.01 0.23 0.24
-5.6: 0.42 0.05 0.24 0.01 0.01 0.20 0.22
-5.4: 0.41 0.06 0.23 0.01 0.02 0.21 0.20
-5.2: 0.39 0.05 0.22 0.01 0.02 0.17 0.22
-5.0: 0.24 0.03 0.14 0.00 0.01 0.09 0.15
-4.8: 0.22 0.02 0.12 0.01 0.01 0.13 0.09
-4.6: 0.29 0.03 0.16 0.01 0.01 0.16 0.13
-4.4: 0.29 0.02 0.15 0.01 0.02 0.16 0.13
-4.2: 0.30 0.02 0.16 0.01 0.03 0.15 0.15
-4.0: 0.38 0.02 0.19 0.02 0.06 0.20 0.18
-3.8: 0.47 0.03 0.24 0.02 0.06 0.27 0.20
-3.6: 0.47 0.03 0.25 0.02 0.05 0.26 0.21
-3.4: 0.56 0.03 0.30 0.02 0.07 0.31 0.25
-3.2: 0.65 0.03 0.33 0.03 0.11 0.34 0.31
-3.0: 0.72 0.03 0.36 0.03 0.14 0.37 0.35
-2.8: 0.70 0.03 0.38 0.03 0.11 0.31 0.39
-2.6: 0.68 0.03 0.39 0.04 0.07 0.33 0.35
-2.4: 0.68 0.02 0.41 0.04 0.05 0.35 0.33
-2.2: 0.82 0.02 0.52 0.03 0.06 0.43 0.39
-2.0: 0.72 0.02 0.47 0.03 0.05 0.36 0.36
-1.8: 0.76 0.02 0.50 0.02 0.06 0.40 0.36
-1.6: 0.70 0.02 0.46 0.01 0.06 0.35 0.35
-1.4: 0.52 0.01 0.35 0.01 0.05 0.25 0.27
-1.2: 0.38 0.01 0.24 0.01 0.05 0.19 0.20
-1.0: 0.28 0.00 0.14 0.02 0.07 0.17 0.11
-0.8: 0.53 0.01 0.15 0.01 0.30 0.27 0.26
-0.6: 0.44 0.00 0.13 0.01 0.23 0.22 0.22
-0.4: 0.46 0.01 0.19 0.04 0.15 0.27 0.19
-0.2: 0.50 0.01 0.16 0.03 0.24 0.32 0.19
0.0: 0.20 0.00 0.06 0.00 0.11 0.12 0.09
0.2: 0.01 0.00 0.00 0.00 0.00 0.00 0.00
0.6: 0.05 0.00 0.02 0.00 0.02 0.00 0.05
0.8: 0.07 0.00 0.02 0.00 0.03 0.00 0.07
1.0: 0.01 0.00 0.01 0.00 0.01 0.00 0.01
1.2: 0.05 0.00 0.01 0.03 0.00 0.05 0.00
1.4: 0.09 0.00 0.02 0.05 0.00 0.09 0.00
2.6: 0.02 0.00 0.00 0.02 0.00 0.00 0.02
2.8: 0.13 0.00 0.00 0.11 0.00 0.00 0.13
3.0: 0.17 0.00 0.01 0.14 0.00 0.00 0.17
3.2: 0.09 0.00 0.01 0.07 0.00 0.00 0.09
3.6: 0.08 0.00 0.01 0.05 0.00 0.00 0.08
3.8: 0.07 0.00 0.01 0.05 0.00 0.00 0.07
4.0: 0.11 0.00 0.01 0.09 0.00 0.00 0.11
4.2: 0.03 0.00 0.00 0.02 0.00 0.00 0.03
4.6: 0.01 0.00 0.00 0.00 0.00 0.01 0.00
4.8: 0.05 0.00 0.01 0.00 0.00 0.03 0.02
5.0: 0.10 0.00 0.01 0.00 0.00 0.05 0.05
5.2: 0.10 0.00 0.01 0.00 0.00 0.05 0.05
5.4: 0.02 0.00 0.00 0.00 0.00 0.01 0.01
5.6: 0.10 0.01 0.01 0.00 0.00 0.08 0.02
5.8: 0.15 0.01 0.02 0.00 0.00 0.06 0.10
6.0: 0.09 0.02 0.02 0.00 0.00 0.05 0.04
6.2: 0.17 0.05 0.03 0.00 0.00 0.08 0.08
6.4: 0.04 0.01 0.01 0.00 0.00 0.01 0.03
6.6: 0.11 0.03 0.02 0.00 0.00 0.07 0.04
6.8: 0.17 0.05 0.03 0.00 0.00 0.08 0.09
7.0: 0.17 0.04 0.03 0.00 0.00 0.09 0.08
7.2: 0.18 0.04 0.03 0.00 0.00 0.08 0.09
7.4: 0.20 0.04 0.03 0.00 0.00 0.11 0.09
7.6: 0.27 0.07 0.05 0.00 0.00 0.14 0.13
7.8: 0.28 0.06 0.05 0.00 0.00 0.14 0.14
8.0: 0.24 0.06 0.04 0.00 0.00 0.12 0.13
8.2: 0.22 0.05 0.04 0.00 0.00 0.11 0.11
8.4: 0.28 0.06 0.05 0.00 0.00 0.14 0.14
8.6: 0.31 0.06 0.05 0.00 0.00 0.15 0.16
8.8: 0.22 0.04 0.03 0.00 0.00 0.10 0.12
9.0: 0.15 0.03 0.02 0.00 0.00 0.08 0.07
9.2: 0.15 0.02 0.02 0.00 0.00 0.07 0.08
9.4: 0.12 0.01 0.01 0.00 0.00 0.05 0.06
9.6: 0.16 0.02 0.02 0.00 0.00 0.09 0.07
9.8: 0.14 0.02 0.02 0.00 0.00 0.07 0.07
10.0: 0.18 0.02 0.02 0.00 0.00 0.10 0.08
10.2: 0.21 0.02 0.02 0.00 0.00 0.10 0.10
10.4: 0.22 0.02 0.02 0.00 0.00 0.12 0.10
10.6: 0.23 0.03 0.02 0.00 0.00 0.12 0.11
10.8: 0.23 0.03 0.02 0.00 0.00 0.13 0.10
11.0: 0.27 0.04 0.03 0.00 0.00 0.12 0.15
11.2: 0.28 0.04 0.03 0.00 0.00 0.14 0.14
11.4: 0.30 0.05 0.03 0.00 0.00 0.15 0.16
11.6: 0.32 0.05 0.03 0.00 0.00 0.16 0.16
11.8: 0.34 0.05 0.04 0.00 0.00 0.18 0.16
12.0: 0.35 0.06 0.04 0.00 0.00 0.18 0.17
12.2: 0.35 0.06 0.04 0.00 0.00 0.17 0.19
12.4: 0.34 0.06 0.04 0.00 0.00 0.17 0.17
12.6: 0.35 0.06 0.04 0.00 0.00 0.18 0.17
12.8: 0.34 0.06 0.04 0.00 0.00 0.17 0.17
13.0: 0.37 0.06 0.05 0.00 0.00 0.19 0.18
13.2: 0.37 0.06 0.05 0.00 0.00 0.18 0.19
13.4: 0.35 0.05 0.05 0.00 0.00 0.17 0.18
13.6: 0.37 0.06 0.05 0.00 0.00 0.18 0.18

S1, an ordered state, has 36 atoms in the cell that was calculated.
Its relaxation, from the learned potential's structure, with the volume in Å³/atom, the pressure in GPa, the largest force in eV/Å and the energy in meV/atom above the last step's:
10.048 +0.57 0.329 +0.47
9.848 +1.39 0.293 +1.21
10.024 -0.03 0.022 0.00
Relaxed:
P-3; a 9.359, b 9.359, c 4.757, α 90.0, β 90.0, γ 120.0
Mn 1a 0.000 0.000 0.000
Ag 2d 0.667 0.333 0.576
B 6g 0.182 0.864 0.961
B 6g 0.598 0.990 0.700
O 6g 0.313 0.877 0.131
O 6g 0.397 0.151 0.268
O 6g 0.209 0.028 0.858
O 3f 0.500 0.000 0.500
Mn has 6 O at 1.96 Å; Ag has 9 O at 2.50–2.73 Å; B has 3 or 4 O at 1.35–1.54 Å.
By those neighbours, no two Mn share an anion; the Ag polyhedra share corners with one another and form sheets; the B polyhedra share corners with one another and form a three-dimensional network. All the bonds between cations and anions together form a three-dimensional network.

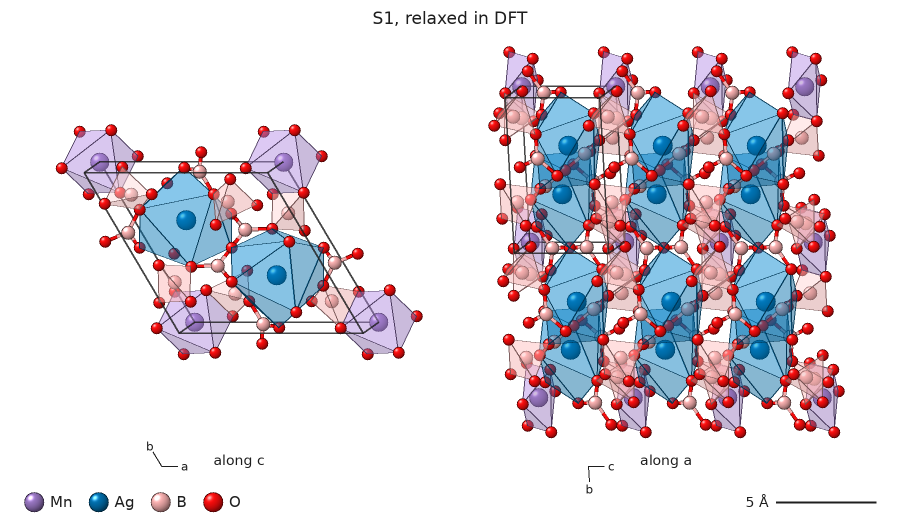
S1, relaxed in DFT, seen along c (left) and along a (right), with its conventional cell outlined. Polyhedra are drawn round Mn, Ag and B where four to nine neighbours enclose it.

Volume 10.02 Å³/atom. Energy 0.0 meV/atom above DFT's lowest, where the learned potential had 0.0 above its own lowest of these.
On the final k-mesh, 5×3×3, the largest force is 0.021 eV/Å.
The gap is 0.89 eV, and the smallest direct one 0.94 eV.
The valence top lies at k = (0.200, 0.333, 0.333) in the calculated cell's axes in the up spin, and is 74% Ag d and 24% O p. Its inverse masses along x, y and z are 0.34, 0.34 and 0.15 per electron mass.
The conduction bottom lies at k = (0.000, 0.000, 0.000) in the calculated cell's axes in the up spin, and is 53% Mn d and 43% O p, 2-fold degenerate or nearly so. Its inverse masses along x, y and z, as a mean over those bands, are 0.16, 0.16 and 0.08 per electron mass.
The net moment's size is 3.00 μB for the 36 atoms, with Mn 3.07 in the atoms' spheres.
The relaxation and the bands in r²SCAN+rVV10 took 2118 s on 16 CPU cores (AMD EPYC).
The bands nearest the valence top, in eV from it, for the up spin:
Γ: -0.83 -0.60 -0.52 -0.52 -0.23 -0.23 -0.15 -0.15 0.89 0.89 4.42 6.11 6.68 6.68 6.93 7.03
M: -0.83 -0.57 -0.56 -0.54 -0.26 -0.24 -0.13 -0.11 0.92 0.94 5.08 5.47 6.64 6.71 6.77 6.87
K: -0.82 -0.57 -0.57 -0.55 -0.26 -0.21 -0.21 -0.06 0.94 0.94 5.32 5.32 6.46 6.65 6.83 6.83
A: -0.84 -0.61 -0.48 -0.48 -0.18 -0.18 -0.13 -0.13 0.95 0.95 5.34 6.24 6.35 6.35 6.55 6.94
L: -0.82 -0.59 -0.55 -0.50 -0.21 -0.18 -0.10 -0.07 0.92 0.94 5.62 5.89 6.31 6.44 6.64 6.85
H: -0.82 -0.57 -0.57 -0.51 -0.20 -0.15 -0.15 -0.05 0.93 0.93 5.75 5.75 6.27 6.56 6.56 6.84
H_2: -0.82 -0.57 -0.57 -0.51 -0.20 -0.15 -0.15 -0.05 0.93 0.93 5.75 5.75 6.27 6.56 6.56 6.84
0.2 of the way from Γ to M: -0.83 -0.60 -0.52 -0.52 -0.23 -0.23 -0.15 -0.15 0.90 0.90 4.46 6.07 6.68 6.69 6.93 7.01
0.4 of the way from Γ to M: -0.82 -0.59 -0.53 -0.52 -0.24 -0.23 -0.15 -0.14 0.90 0.91 4.57 5.96 6.67 6.71 6.91 6.93
0.6 of the way from Γ to M: -0.82 -0.59 -0.54 -0.53 -0.24 -0.24 -0.14 -0.12 0.91 0.92 4.75 5.79 6.65 6.73 6.83 6.90
0.8 of the way from Γ to M: -0.83 -0.58 -0.55 -0.54 -0.25 -0.24 -0.13 -0.11 0.92 0.93 4.95 5.59 6.64 6.73 6.77 6.88
0.2 of the way from M to K: -0.83 -0.57 -0.56 -0.54 -0.26 -0.24 -0.14 -0.10 0.92 0.94 5.09 5.46 6.63 6.70 6.77 6.87
0.4 of the way from M to K: -0.82 -0.57 -0.56 -0.54 -0.26 -0.24 -0.16 -0.08 0.93 0.94 5.12 5.46 6.58 6.67 6.78 6.87
0.6 of the way from M to K: -0.82 -0.57 -0.56 -0.55 -0.26 -0.23 -0.18 -0.07 0.93 0.94 5.17 5.43 6.52 6.66 6.79 6.86
0.8 of the way from M to K: -0.82 -0.57 -0.56 -0.55 -0.26 -0.22 -0.20 -0.06 0.93 0.94 5.23 5.39 6.47 6.66 6.81 6.84
0.2 of the way from K to Γ: -0.82 -0.57 -0.56 -0.55 -0.26 -0.23 -0.19 -0.07 0.93 0.94 5.10 5.51 6.52 6.66 6.79 6.86
0.4 of the way from K to Γ: -0.83 -0.59 -0.54 -0.54 -0.25 -0.23 -0.17 -0.10 0.92 0.93 4.84 5.72 6.62 6.73 6.75 6.89
0.6 of the way from K to Γ: -0.82 -0.59 -0.53 -0.53 -0.24 -0.23 -0.16 -0.12 0.91 0.91 4.62 5.92 6.66 6.72 6.88 6.91
0.8 of the way from K to Γ: -0.83 -0.60 -0.52 -0.52 -0.23 -0.23 -0.15 -0.15 0.90 0.90 4.47 6.06 6.67 6.69 6.92 7.00
0.2 of the way from Γ to A: -0.83 -0.60 -0.51 -0.51 -0.23 -0.23 -0.15 -0.15 0.90 0.90 4.50 6.11 6.66 6.66 6.92 6.99
0.4 of the way from Γ to A: -0.83 -0.60 -0.50 -0.50 -0.22 -0.22 -0.13 -0.13 0.91 0.91 4.72 6.12 6.58 6.58 6.87 6.88
0.6 of the way from Γ to A: -0.84 -0.60 -0.49 -0.49 -0.21 -0.21 -0.12 -0.12 0.93 0.93 5.01 6.15 6.48 6.48 6.73 6.83
0.8 of the way from Γ to A: -0.84 -0.61 -0.48 -0.48 -0.19 -0.19 -0.12 -0.12 0.95 0.95 5.25 6.20 6.39 6.39 6.61 6.84
0.2 of the way from A to L: -0.83 -0.61 -0.48 -0.48 -0.19 -0.18 -0.12 -0.12 0.95 0.95 5.35 6.21 6.35 6.36 6.55 6.94
0.4 of the way from A to L: -0.82 -0.61 -0.50 -0.48 -0.20 -0.18 -0.11 -0.10 0.94 0.95 5.41 6.14 6.34 6.38 6.57 6.92
0.6 of the way from A to L: -0.81 -0.61 -0.52 -0.49 -0.20 -0.18 -0.11 -0.08 0.93 0.94 5.48 6.05 6.32 6.41 6.60 6.89
0.8 of the way from A to L: -0.81 -0.60 -0.54 -0.50 -0.21 -0.18 -0.10 -0.07 0.92 0.94 5.57 5.95 6.31 6.43 6.62 6.87
0.2 of the way from L to H: -0.82 -0.59 -0.55 -0.50 -0.21 -0.18 -0.10 -0.06 0.92 0.94 5.62 5.89 6.30 6.45 6.63 6.85
0.4 of the way from L to H: -0.82 -0.59 -0.55 -0.50 -0.21 -0.17 -0.12 -0.06 0.92 0.94 5.64 5.87 6.29 6.47 6.62 6.85
0.6 of the way from L to H: -0.82 -0.58 -0.56 -0.51 -0.20 -0.17 -0.13 -0.05 0.92 0.93 5.67 5.84 6.28 6.50 6.61 6.85
0.8 of the way from L to H: -0.82 -0.58 -0.56 -0.51 -0.20 -0.16 -0.14 -0.05 0.92 0.93 5.71 5.80 6.28 6.53 6.59 6.85
0.2 of the way from H to A: -0.82 -0.59 -0.55 -0.51 -0.20 -0.17 -0.13 -0.05 0.92 0.93 5.64 5.87 6.28 6.51 6.60 6.85
0.4 of the way from H to A: -0.81 -0.61 -0.52 -0.50 -0.20 -0.18 -0.12 -0.07 0.93 0.94 5.53 6.00 6.30 6.45 6.60 6.88
0.6 of the way from H to A: -0.82 -0.61 -0.50 -0.49 -0.20 -0.18 -0.12 -0.09 0.94 0.95 5.43 6.12 6.33 6.40 6.58 6.91
0.8 of the way from H to A: -0.83 -0.61 -0.48 -0.48 -0.19 -0.18 -0.12 -0.12 0.95 0.95 5.36 6.20 6.35 6.37 6.56 6.93
0.2 of the way from L to M: -0.82 -0.59 -0.55 -0.50 -0.22 -0.18 -0.12 -0.05 0.92 0.94 5.55 5.85 6.34 6.47 6.67 6.85
0.4 of the way from L to M: -0.83 -0.58 -0.56 -0.51 -0.24 -0.19 -0.15 -0.04 0.92 0.94 5.40 5.74 6.43 6.55 6.73 6.83
0.6 of the way from L to M: -0.83 -0.58 -0.56 -0.52 -0.26 -0.21 -0.16 -0.06 0.92 0.94 5.24 5.61 6.54 6.64 6.76 6.85
0.8 of the way from L to M: -0.83 -0.57 -0.56 -0.53 -0.26 -0.23 -0.15 -0.08 0.92 0.94 5.12 5.51 6.61 6.70 6.76 6.87
0.2 of the way from H to K: -0.83 -0.56 -0.56 -0.53 -0.20 -0.18 -0.18 -0.01 0.93 0.93 5.70 5.70 6.31 6.59 6.59 6.83
0.4 of the way from H to K: -0.84 -0.56 -0.56 -0.54 -0.22 -0.22 -0.21 0.01 0.93 0.93 5.57 5.57 6.40 6.66 6.66 6.78
0.6 of the way from H to K: -0.83 -0.55 -0.55 -0.55 -0.24 -0.24 -0.23 0.00 0.94 0.94 5.44 5.44 6.47 6.68 6.73 6.73
0.8 of the way from H to K: -0.82 -0.56 -0.56 -0.56 -0.25 -0.23 -0.23 -0.02 0.94 0.94 5.35 5.35 6.45 6.65 6.79 6.79
0.2 of the way from K to H_2: -0.82 -0.57 -0.57 -0.53 -0.26 -0.18 -0.18 -0.10 0.93 0.93 5.35 5.35 6.55 6.62 6.81 6.81
0.4 of the way from K to H_2: -0.82 -0.58 -0.58 -0.52 -0.25 -0.14 -0.14 -0.12 0.93 0.93 5.44 5.44 6.51 6.74 6.75 6.75
0.6 of the way from K to H_2: -0.83 -0.58 -0.58 -0.51 -0.23 -0.13 -0.13 -0.12 0.93 0.93 5.57 5.57 6.40 6.67 6.67 6.85
0.8 of the way from K to H_2: -0.83 -0.58 -0.58 -0.51 -0.21 -0.13 -0.13 -0.09 0.92 0.92 5.70 5.70 6.31 6.59 6.59 6.86
The bands nearest the valence top, in eV from it, for the down spin:
Γ: -0.83 -0.60 -0.52 -0.52 -0.22 -0.22 -0.16 -0.16 1.29 1.44 1.44 2.62 2.62 4.47 6.11 6.68
M: -0.83 -0.57 -0.56 -0.55 -0.26 -0.25 -0.14 -0.12 1.30 1.43 1.44 2.64 2.66 5.08 5.50 6.64
K: -0.82 -0.57 -0.57 -0.55 -0.27 -0.21 -0.21 -0.07 1.30 1.44 1.44 2.65 2.65 5.31 5.31 6.59
A: -0.84 -0.61 -0.49 -0.49 -0.19 -0.19 -0.15 -0.15 1.41 1.45 1.45 2.67 2.67 5.34 6.24 6.35
L: -0.82 -0.59 -0.55 -0.50 -0.23 -0.19 -0.12 -0.07 1.41 1.44 1.44 2.65 2.67 5.62 5.89 6.31
H: -0.83 -0.57 -0.57 -0.52 -0.22 -0.16 -0.16 -0.05 1.41 1.44 1.44 2.66 2.66 5.75 5.75 6.28
H_2: -0.83 -0.57 -0.57 -0.52 -0.22 -0.16 -0.16 -0.05 1.41 1.44 1.44 2.66 2.66 5.75 5.75 6.28
0.2 of the way from Γ to M: -0.83 -0.60 -0.52 -0.52 -0.23 -0.23 -0.16 -0.16 1.29 1.44 1.44 2.62 2.63 4.51 6.07 6.68
0.4 of the way from Γ to M: -0.83 -0.59 -0.53 -0.53 -0.24 -0.23 -0.16 -0.14 1.29 1.43 1.44 2.63 2.63 4.61 5.96 6.67
0.6 of the way from Γ to M: -0.83 -0.59 -0.54 -0.54 -0.25 -0.24 -0.15 -0.13 1.30 1.43 1.44 2.63 2.65 4.78 5.80 6.65
0.8 of the way from Γ to M: -0.83 -0.58 -0.55 -0.54 -0.26 -0.25 -0.14 -0.12 1.30 1.43 1.44 2.64 2.65 4.96 5.61 6.64
0.2 of the way from M to K: -0.83 -0.57 -0.56 -0.55 -0.26 -0.25 -0.15 -0.11 1.30 1.43 1.44 2.64 2.66 5.09 5.49 6.63
0.4 of the way from M to K: -0.83 -0.57 -0.56 -0.55 -0.26 -0.24 -0.17 -0.09 1.30 1.44 1.44 2.64 2.66 5.12 5.48 6.62
0.6 of the way from M to K: -0.82 -0.57 -0.57 -0.55 -0.26 -0.23 -0.19 -0.08 1.30 1.44 1.44 2.65 2.65 5.17 5.44 6.61
0.8 of the way from M to K: -0.82 -0.57 -0.57 -0.55 -0.26 -0.23 -0.20 -0.07 1.30 1.44 1.44 2.65 2.65 5.23 5.39 6.60
0.2 of the way from K to Γ: -0.82 -0.58 -0.56 -0.55 -0.26 -0.23 -0.19 -0.08 1.30 1.44 1.44 2.65 2.65 5.11 5.51 6.61
0.4 of the way from K to Γ: -0.83 -0.59 -0.55 -0.54 -0.26 -0.23 -0.17 -0.10 1.30 1.44 1.44 2.64 2.65 4.87 5.72 6.64
0.6 of the way from K to Γ: -0.83 -0.59 -0.53 -0.53 -0.24 -0.23 -0.16 -0.13 1.29 1.43 1.44 2.63 2.64 4.66 5.92 6.66
0.8 of the way from K to Γ: -0.83 -0.60 -0.52 -0.52 -0.23 -0.23 -0.16 -0.15 1.29 1.44 1.44 2.62 2.63 4.52 6.06 6.68
0.2 of the way from Γ to A: -0.83 -0.60 -0.52 -0.52 -0.22 -0.22 -0.16 -0.16 1.30 1.44 1.44 2.63 2.63 4.54 6.11 6.66
0.4 of the way from Γ to A: -0.83 -0.60 -0.51 -0.51 -0.22 -0.22 -0.14 -0.14 1.33 1.44 1.44 2.64 2.64 4.75 6.12 6.59
0.6 of the way from Γ to A: -0.84 -0.61 -0.49 -0.49 -0.22 -0.22 -0.14 -0.14 1.36 1.45 1.45 2.65 2.65 5.02 6.16 6.48
0.8 of the way from Γ to A: -0.84 -0.61 -0.49 -0.49 -0.20 -0.20 -0.14 -0.14 1.39 1.45 1.45 2.67 2.67 5.25 6.21 6.39
0.2 of the way from A to L: -0.84 -0.61 -0.49 -0.49 -0.20 -0.19 -0.14 -0.14 1.41 1.45 1.45 2.67 2.67 5.36 6.21 6.35
0.4 of the way from A to L: -0.82 -0.61 -0.50 -0.49 -0.21 -0.19 -0.13 -0.12 1.41 1.45 1.45 2.66 2.67 5.41 6.14 6.34
0.6 of the way from A to L: -0.81 -0.61 -0.52 -0.49 -0.22 -0.19 -0.12 -0.10 1.41 1.44 1.45 2.66 2.67 5.49 6.05 6.33
0.8 of the way from A to L: -0.82 -0.60 -0.54 -0.50 -0.22 -0.19 -0.12 -0.08 1.41 1.44 1.45 2.65 2.67 5.57 5.95 6.31
0.2 of the way from L to H: -0.82 -0.59 -0.55 -0.50 -0.23 -0.19 -0.12 -0.07 1.41 1.44 1.44 2.65 2.67 5.63 5.89 6.31
0.4 of the way from L to H: -0.82 -0.59 -0.55 -0.51 -0.22 -0.18 -0.13 -0.07 1.41 1.44 1.44 2.65 2.66 5.64 5.87 6.30
0.6 of the way from L to H: -0.82 -0.58 -0.56 -0.51 -0.22 -0.17 -0.14 -0.06 1.41 1.44 1.44 2.65 2.66 5.67 5.84 6.29
0.8 of the way from L to H: -0.82 -0.58 -0.56 -0.52 -0.22 -0.17 -0.15 -0.06 1.41 1.44 1.44 2.65 2.66 5.71 5.80 6.28
0.2 of the way from H to A: -0.82 -0.59 -0.55 -0.52 -0.22 -0.17 -0.14 -0.06 1.41 1.44 1.44 2.65 2.66 5.64 5.87 6.29
0.4 of the way from H to A: -0.81 -0.61 -0.52 -0.51 -0.22 -0.18 -0.13 -0.08 1.41 1.44 1.45 2.66 2.67 5.53 6.00 6.31
0.6 of the way from H to A: -0.82 -0.61 -0.51 -0.49 -0.21 -0.19 -0.13 -0.11 1.41 1.45 1.45 2.66 2.67 5.43 6.12 6.33
0.8 of the way from H to A: -0.83 -0.61 -0.49 -0.49 -0.20 -0.19 -0.14 -0.13 1.41 1.45 1.45 2.67 2.67 5.37 6.21 6.35
0.2 of the way from L to M: -0.83 -0.59 -0.55 -0.50 -0.23 -0.19 -0.14 -0.06 1.40 1.44 1.44 2.65 2.66 5.55 5.85 6.34
0.4 of the way from L to M: -0.83 -0.58 -0.56 -0.51 -0.25 -0.20 -0.16 -0.06 1.37 1.44 1.44 2.65 2.66 5.40 5.75 6.43
0.6 of the way from L to M: -0.83 -0.58 -0.56 -0.52 -0.26 -0.22 -0.17 -0.07 1.34 1.44 1.44 2.65 2.65 5.24 5.63 6.54
0.8 of the way from L to M: -0.83 -0.57 -0.57 -0.54 -0.26 -0.24 -0.16 -0.09 1.31 1.43 1.44 2.64 2.66 5.12 5.53 6.61
0.2 of the way from H to K: -0.83 -0.56 -0.56 -0.54 -0.22 -0.18 -0.18 -0.02 1.40 1.44 1.44 2.66 2.66 5.70 5.70 6.32
0.4 of the way from H to K: -0.84 -0.56 -0.56 -0.55 -0.23 -0.22 -0.22 0.00 1.38 1.44 1.44 2.65 2.66 5.57 5.57 6.41
0.6 of the way from H to K: -0.83 -0.56 -0.55 -0.55 -0.25 -0.24 -0.24 -0.01 1.34 1.44 1.44 2.65 2.65 5.44 5.44 6.50
0.8 of the way from H to K: -0.82 -0.57 -0.56 -0.56 -0.26 -0.23 -0.23 -0.03 1.32 1.44 1.44 2.65 2.65 5.35 5.35 6.56
0.2 of the way from K to H_2: -0.82 -0.58 -0.58 -0.53 -0.26 -0.18 -0.18 -0.11 1.31 1.44 1.44 2.65 2.65 5.35 5.35 6.58
0.4 of the way from K to H_2: -0.83 -0.58 -0.58 -0.52 -0.26 -0.16 -0.16 -0.13 1.34 1.44 1.44 2.65 2.65 5.44 5.44 6.51
0.6 of the way from K to H_2: -0.84 -0.58 -0.58 -0.51 -0.24 -0.14 -0.14 -0.13 1.37 1.44 1.44 2.65 2.65 5.57 5.57 6.40
0.8 of the way from K to H_2: -0.83 -0.58 -0.58 -0.51 -0.23 -0.14 -0.14 -0.10 1.40 1.44 1.44 2.65 2.65 5.70 5.70 6.31
The density of states per eV and atom, smeared by 0.1 eV, against the energy in eV from the valence top. An orbital's share counts only what lies in the atoms' spheres. Energies with no states are left out. Columns: total, B p, O p, Mn d, Ag d, up, down.
-8.0: 0.23 0.06 0.14 0.00 0.00 0.10 0.13
-7.8: 0.49 0.11 0.29 0.00 0.00 0.25 0.25
-7.6: 0.30 0.08 0.18 0.00 0.00 0.15 0.15
-7.4: 0.17 0.05 0.10 0.00 0.00 0.08 0.08
-7.2: 0.05 0.01 0.03 0.00 0.00 0.03 0.02
-7.0: 0.25 0.04 0.14 0.01 0.00 0.17 0.09
-6.8: 0.54 0.06 0.29 0.03 0.00 0.29 0.25
-6.6: 0.56 0.07 0.31 0.01 0.00 0.24 0.32
-6.4: 0.46 0.08 0.28 0.01 0.00 0.23 0.23
-6.2: 0.53 0.08 0.32 0.02 0.00 0.27 0.25
-6.0: 0.27 0.02 0.15 0.01 0.00 0.12 0.14
-5.8: 0.48 0.04 0.27 0.01 0.00 0.24 0.23
-5.6: 0.23 0.02 0.13 0.00 0.00 0.09 0.14
-5.4: 0.26 0.03 0.15 0.01 0.00 0.15 0.12
-5.2: 0.50 0.06 0.28 0.01 0.00 0.27 0.23
-5.0: 0.28 0.03 0.16 0.01 0.00 0.12 0.15
-4.8: 0.14 0.01 0.07 0.02 0.00 0.08 0.06
-4.6: 0.25 0.02 0.13 0.04 0.00 0.20 0.05
-4.4: 0.31 0.02 0.16 0.04 0.00 0.17 0.14
-4.2: 0.46 0.02 0.22 0.11 0.00 0.25 0.21
-4.0: 0.41 0.02 0.22 0.05 0.00 0.22 0.19
-3.8: 0.31 0.02 0.18 0.02 0.00 0.18 0.13
-3.6: 0.40 0.02 0.26 0.00 0.01 0.16 0.24
-3.4: 0.56 0.03 0.37 0.01 0.02 0.24 0.32
-3.2: 0.68 0.03 0.45 0.01 0.02 0.29 0.38
-3.0: 0.89 0.04 0.60 0.01 0.04 0.42 0.47
-2.8: 0.91 0.03 0.58 0.04 0.06 0.51 0.40
-2.6: 0.97 0.03 0.64 0.05 0.05 0.54 0.44
-2.4: 0.94 0.02 0.66 0.02 0.03 0.49 0.45
-2.2: 0.78 0.02 0.55 0.02 0.02 0.42 0.36
-2.0: 0.70 0.01 0.51 0.02 0.02 0.36 0.34
-1.8: 0.34 0.00 0.26 0.00 0.01 0.16 0.19
-1.6: 0.23 0.00 0.18 0.00 0.01 0.11 0.12
-1.4: 0.07 0.00 0.06 0.00 0.00 0.06 0.01
-1.0: 0.20 0.00 0.01 0.00 0.17 0.10 0.10
-0.8: 0.64 0.00 0.03 0.00 0.52 0.32 0.32
-0.6: 0.59 0.00 0.08 0.00 0.45 0.29 0.30
-0.4: 0.35 0.00 0.05 0.00 0.26 0.17 0.18
-0.2: 0.73 0.01 0.12 0.00 0.53 0.36 0.37
0.0: 0.27 0.00 0.05 0.00 0.19 0.14 0.12
0.2: 0.01 0.00 0.00 0.00 0.00 0.00 0.00
0.8: 0.10 0.00 0.04 0.05 0.00 0.10 0.00
1.0: 0.17 0.00 0.07 0.08 0.00 0.17 0.00
1.2: 0.05 0.00 0.01 0.04 0.00 0.01 0.05
1.4: 0.30 0.00 0.02 0.24 0.00 0.00 0.30
1.6: 0.07 0.00 0.00 0.06 0.00 0.00 0.07
2.4: 0.01 0.00 0.00 0.01 0.00 0.00 0.01
2.6: 0.19 0.00 0.04 0.13 0.00 0.00 0.19
2.8: 0.08 0.00 0.02 0.05 0.00 0.00 0.08
4.6: 0.01 0.00 0.00 0.00 0.00 0.00 0.00
4.8: 0.04 0.00 0.00 0.00 0.00 0.02 0.02
5.0: 0.06 0.00 0.01 0.00 0.00 0.03 0.03
5.2: 0.04 0.00 0.01 0.00 0.00 0.02 0.02
5.4: 0.11 0.00 0.01 0.00 0.00 0.05 0.05
5.6: 0.07 0.00 0.01 0.00 0.00 0.04 0.03
5.8: 0.12 0.00 0.02 0.00 0.00 0.06 0.06
6.0: 0.08 0.00 0.01 0.00 0.00 0.04 0.04
6.2: 0.06 0.01 0.01 0.00 0.00 0.03 0.03
6.4: 0.19 0.08 0.03 0.00 0.00 0.10 0.09
6.6: 0.35 0.13 0.06 0.00 0.00 0.19 0.17
6.8: 0.32 0.09 0.05 0.00 0.00 0.20 0.12
7.0: 0.11 0.02 0.02 0.00 0.00 0.05 0.06
7.2: 0.09 0.00 0.01 0.00 0.00 0.00 0.09
7.4: 0.01 0.00 0.00 0.00 0.00 0.00 0.01
7.6: 0.07 0.00 0.01 0.00 0.00 0.04 0.03
7.8: 0.14 0.00 0.01 0.00 0.00 0.07 0.07
8.0: 0.19 0.01 0.02 0.00 0.00 0.10 0.09
8.2: 0.20 0.02 0.03 0.00 0.00 0.10 0.09
8.4: 0.26 0.05 0.05 0.00 0.00 0.12 0.13
8.6: 0.38 0.09 0.08 0.00 0.00 0.20 0.19
8.8: 0.27 0.06 0.05 0.00 0.00 0.13 0.13
9.0: 0.15 0.03 0.02 0.00 0.00 0.06 0.08
9.2: 0.14 0.01 0.02 0.00 0.00 0.07 0.06
9.4: 0.25 0.02 0.03 0.00 0.00 0.14 0.11
9.6: 0.28 0.03 0.03 0.00 0.00 0.15 0.13
9.8: 0.24 0.03 0.03 0.00 0.00 0.12 0.12
10.0: 0.23 0.03 0.03 0.00 0.00 0.12 0.11
10.2: 0.29 0.03 0.03 0.00 0.00 0.14 0.15
10.4: 0.40 0.05 0.04 0.00 0.00 0.20 0.20
10.6: 0.32 0.05 0.04 0.00 0.00 0.15 0.17
10.8: 0.24 0.03 0.03 0.00 0.00 0.12 0.12
11.0: 0.33 0.05 0.04 0.00 0.00 0.17 0.15
11.2: 0.33 0.05 0.04 0.00 0.00 0.17 0.16
11.4: 0.31 0.05 0.04 0.00 0.00 0.16 0.15
11.6: 0.42 0.08 0.05 0.00 0.00 0.22 0.21
11.8: 0.43 0.08 0.06 0.00 0.00 0.21 0.22
12.0: 0.45 0.09 0.06 0.00 0.00 0.23 0.22
12.2: 0.43 0.08 0.06 0.00 0.00 0.22 0.21
12.4: 0.43 0.08 0.06 0.00 0.00 0.21 0.22
12.6: 0.42 0.08 0.06 0.00 0.00 0.19 0.23
12.8: 0.35 0.07 0.05 0.00 0.00 0.18 0.17
13.0: 0.44 0.08 0.06 0.00 0.00 0.21 0.23
13.2: 0.31 0.06 0.04 0.00 0.00 0.15 0.16
13.4: 0.38 0.08 0.05 0.00 0.00 0.20 0.18
13.6: 0.34 0.06 0.04 0.00 0.00 0.17 0.17
13.8: 0.31 0.06 0.04 0.00 0.00 0.15 0.16
14.0: 0.32 0.06 0.04 0.00 0.00 0.17 0.16

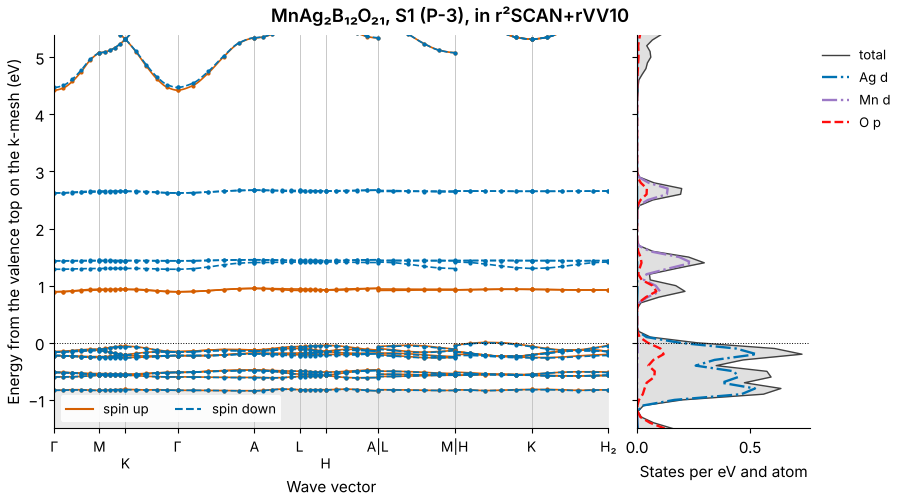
Bands and density of states of S1, in its cell of 36 atoms. The gap is 0.89 eV and indirect. The valence top lies at k = (0.20, 0.33, 0.33) in the calculated cell's axes with most weight on Ag d, and the conduction bottom at Γ with most on Mn d. Dots are calculated levels and lines join them in order of energy; only 16 bands round the valence top were kept for each spin, and any others lie in the grey areas.

S11, an ordered state, has 36 atoms in the cell that was calculated.
Its relaxation, from the learned potential's structure, with the volume in Å³/atom, the pressure in GPa, the largest force in eV/Å and the energy in meV/atom above the last step's:
10.725 +0.20 0.267 +0.99
10.550 +0.73 0.256 +0.53
10.437 +0.21 0.088 +0.08
10.475 -0.09 0.067 +0.02
10.487 -0.12 0.027 0.00
Relaxed:
P1; a 6.274, b 7.906, c 8.341, α 68.9, β 78.9, γ 82.0
Mn 0.965 0.035 0.008
Ag 0.584 0.579 0.351
Ag 0.996 0.470 0.002
B 0.129 0.764 0.582
B 0.642 0.103 0.283
B 0.272 0.703 0.109
B 0.182 0.395 0.366
B 0.831 0.591 0.616
B 0.648 0.330 0.856
B 0.877 0.216 0.433
B 0.369 0.767 0.794
B 0.604 0.861 0.935
B 0.109 0.164 0.648
B 0.350 0.171 0.080
B 0.956 0.819 0.325
O 0.986 0.632 0.689
O 0.824 0.265 0.939
O 0.254 0.670 0.951
O 0.000 0.356 0.317
O 0.787 0.934 0.926
O 0.143 0.132 0.106
O 0.162 0.075 0.807
O 0.786 0.967 0.245
O 0.694 0.187 0.385
O 0.304 0.795 0.638
O 0.304 0.530 0.256
O 0.670 0.478 0.704
O 0.929 0.127 0.594
O 0.561 0.834 0.788
O 0.449 0.264 0.913
O 0.838 0.661 0.440
O 0.233 0.302 0.529
O 0.455 0.807 0.086
O 0.450 0.151 0.222
O 0.098 0.860 0.417
O 0.063 0.795 0.159
Mn has 6 O at 1.81–2.00 Å; Ag has 3 or 5 O at 2.15–2.59 Å; B has 3 or 4 O at 1.33–1.52 Å.
By those neighbours, no two Mn share an anion; no two Ag share an anion; the B polyhedra share corners with one another and form sheets. All the bonds between cations and anions together form a three-dimensional network.

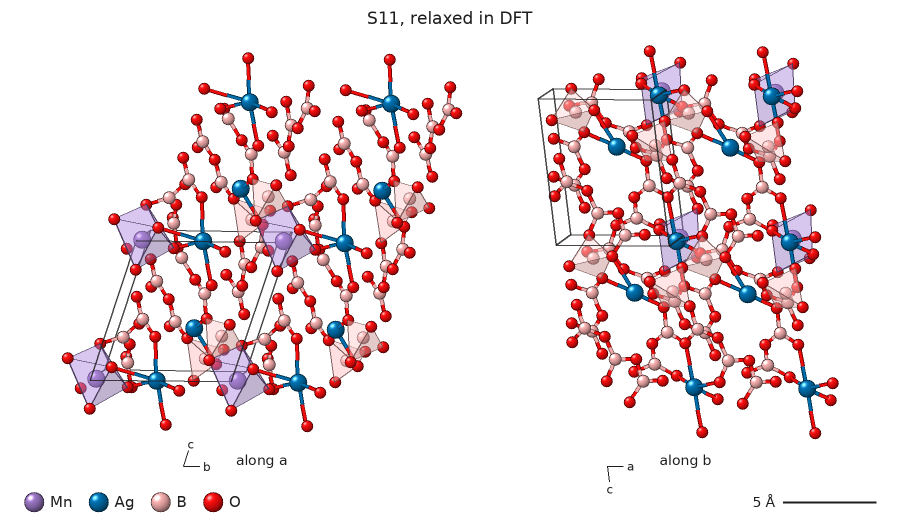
S11, relaxed in DFT, seen along a (left) and along b (right), with its conventional cell outlined. Polyhedra are drawn round Mn and B where four to nine neighbours enclose it.

Volume 10.49 Å³/atom. Energy +8.1 meV/atom above DFT's lowest, where the learned potential had +14.8 above its own lowest of these.
On the final k-mesh, 4×3×3, the largest force is 0.032 eV/Å.
The gap is 1.78 eV, and the smallest direct one 1.80 eV.
The valence top lies at k = (0.500, 0.000, 0.333) in the calculated cell's axes in the down spin, and is 68% Ag d and 27% O p. Its inverse masses along x, y and z are 0.03, 0.10 and 0.18 per electron mass.
The conduction bottom lies at k = (0.000, 0.333, 0.333) in the calculated cell's axes in the up spin, and is 64% Mn d, 28% O p and 3% B p. Its inverse masses along x, y and z are 0.03, 0.05 and 0.06 per electron mass.
The net moment's size is 3.00 μB for the 36 atoms, with O -0.01 to 0.08 and Mn 2.69 in the atoms' spheres.
The relaxation and the bands in r²SCAN+rVV10 took 1263 s on 16 CPU cores (AMD EPYC).
The density of states per eV and atom, smeared by 0.1 eV, against the energy in eV from the valence top. An orbital's share counts only what lies in the atoms' spheres. Energies with no states are left out. Columns: total, B p, O p, Mn d, Ag d, up, down.
-8.0: 0.27 0.06 0.17 0.00 0.00 0.14 0.14
-7.8: 0.24 0.06 0.15 0.00 0.00 0.12 0.12
-7.6: 0.24 0.06 0.15 0.00 0.00 0.13 0.11
-7.4: 0.37 0.08 0.22 0.01 0.00 0.19 0.18
-7.2: 0.40 0.08 0.24 0.01 0.00 0.22 0.18
-7.0: 0.21 0.03 0.12 0.01 0.00 0.07 0.14
-6.8: 0.26 0.03 0.14 0.00 0.00 0.14 0.13
-6.6: 0.37 0.05 0.20 0.01 0.00 0.20 0.17
-6.4: 0.38 0.06 0.21 0.02 0.00 0.21 0.17
-6.2: 0.44 0.06 0.25 0.02 0.00 0.23 0.20
-6.0: 0.41 0.05 0.23 0.02 0.01 0.18 0.24
-5.8: 0.30 0.03 0.17 0.01 0.00 0.14 0.15
-5.6: 0.33 0.04 0.19 0.01 0.00 0.17 0.16
-5.4: 0.37 0.04 0.21 0.01 0.00 0.19 0.18
-5.2: 0.36 0.04 0.21 0.01 0.00 0.19 0.18
-5.0: 0.31 0.03 0.18 0.02 0.00 0.17 0.14
-4.8: 0.33 0.03 0.18 0.02 0.01 0.18 0.15
-4.6: 0.36 0.03 0.20 0.03 0.01 0.20 0.16
-4.4: 0.45 0.03 0.25 0.03 0.02 0.23 0.21
-4.2: 0.43 0.03 0.25 0.02 0.02 0.20 0.23
-4.0: 0.41 0.03 0.24 0.02 0.01 0.21 0.19
-3.8: 0.47 0.03 0.29 0.02 0.02 0.24 0.22
-3.6: 0.55 0.03 0.34 0.03 0.02 0.29 0.26
-3.4: 0.64 0.03 0.41 0.02 0.02 0.34 0.30
-3.2: 0.56 0.02 0.37 0.01 0.02 0.25 0.31
-3.0: 0.67 0.02 0.45 0.01 0.03 0.32 0.35
-2.8: 0.70 0.02 0.47 0.01 0.03 0.34 0.36
-2.6: 0.75 0.02 0.51 0.01 0.04 0.38 0.37
-2.4: 0.68 0.02 0.46 0.01 0.05 0.31 0.38
-2.2: 0.54 0.01 0.36 0.01 0.04 0.31 0.23
-2.0: 0.60 0.01 0.38 0.01 0.07 0.32 0.29
-1.8: 0.50 0.01 0.27 0.02 0.11 0.24 0.26
-1.6: 0.69 0.01 0.18 0.02 0.37 0.35 0.34
-1.4: 0.77 0.01 0.22 0.02 0.41 0.43 0.34
-1.2: 0.75 0.01 0.24 0.02 0.37 0.39 0.37
-1.0: 0.47 0.00 0.19 0.03 0.17 0.22 0.25
-0.8: 0.27 0.00 0.11 0.03 0.09 0.18 0.09
-0.6: 0.19 0.00 0.07 0.01 0.08 0.08 0.11
-0.4: 0.12 0.00 0.04 0.01 0.05 0.09 0.03
-0.2: 0.27 0.00 0.06 0.00 0.17 0.14 0.14
0.0: 0.23 0.00 0.05 0.00 0.15 0.12 0.12
0.2: 0.02 0.00 0.00 0.00 0.01 0.01 0.01
1.6: 0.02 0.00 0.01 0.01 0.00 0.02 0.00
1.8: 0.11 0.00 0.03 0.06 0.00 0.11 0.00
2.0: 0.03 0.00 0.01 0.02 0.00 0.01 0.02
2.2: 0.24 0.00 0.03 0.18 0.00 0.03 0.20
2.4: 0.25 0.01 0.04 0.17 0.00 0.10 0.15
2.6: 0.05 0.00 0.01 0.04 0.00 0.01 0.04
3.0: 0.05 0.00 0.01 0.03 0.00 0.00 0.05
3.2: 0.09 0.00 0.01 0.06 0.00 0.00 0.09
3.6: 0.07 0.00 0.01 0.04 0.00 0.00 0.07
3.8: 0.07 0.00 0.01 0.04 0.00 0.00 0.07
4.0: 0.05 0.00 0.01 0.00 0.00 0.03 0.02
4.2: 0.10 0.00 0.01 0.00 0.01 0.05 0.05
4.4: 0.10 0.00 0.01 0.00 0.00 0.04 0.05
4.6: 0.03 0.00 0.00 0.00 0.00 0.01 0.02
5.0: 0.03 0.00 0.00 0.00 0.00 0.02 0.01
5.2: 0.10 0.00 0.01 0.00 0.00 0.05 0.05
5.4: 0.12 0.01 0.02 0.00 0.00 0.06 0.06
5.6: 0.03 0.00 0.00 0.00 0.00 0.01 0.02
5.8: 0.15 0.06 0.02 0.00 0.00 0.08 0.07
6.0: 0.16 0.06 0.02 0.00 0.00 0.08 0.08
6.2: 0.21 0.06 0.03 0.00 0.00 0.11 0.10
6.4: 0.23 0.06 0.03 0.00 0.00 0.12 0.11
6.6: 0.32 0.09 0.05 0.00 0.00 0.16 0.16
6.8: 0.33 0.09 0.06 0.00 0.00 0.16 0.17
7.0: 0.28 0.07 0.05 0.00 0.00 0.14 0.14
7.2: 0.21 0.04 0.04 0.00 0.00 0.10 0.11
7.4: 0.23 0.05 0.04 0.00 0.00 0.11 0.11
7.6: 0.21 0.04 0.03 0.00 0.00 0.10 0.11
7.8: 0.21 0.04 0.04 0.00 0.00 0.11 0.10
8.0: 0.22 0.04 0.04 0.00 0.00 0.11 0.11
8.2: 0.30 0.06 0.06 0.00 0.00 0.15 0.15
8.4: 0.27 0.05 0.05 0.00 0.00 0.14 0.14
8.6: 0.20 0.03 0.04 0.00 0.00 0.10 0.10
8.8: 0.19 0.03 0.03 0.00 0.00 0.10 0.09
9.0: 0.24 0.04 0.04 0.00 0.00 0.12 0.13
9.2: 0.17 0.02 0.02 0.00 0.00 0.08 0.08
9.4: 0.15 0.02 0.02 0.00 0.00 0.08 0.07
9.6: 0.19 0.02 0.02 0.00 0.00 0.09 0.09
9.8: 0.21 0.02 0.02 0.00 0.00 0.11 0.11
10.0: 0.21 0.02 0.02 0.00 0.00 0.10 0.10
10.2: 0.20 0.02 0.02 0.00 0.00 0.10 0.10
10.4: 0.19 0.02 0.02 0.00 0.00 0.09 0.09
10.6: 0.23 0.03 0.03 0.00 0.00 0.12 0.11
10.8: 0.27 0.04 0.03 0.00 0.00 0.13 0.14
11.0: 0.26 0.04 0.03 0.00 0.00 0.13 0.13
11.2: 0.27 0.04 0.03 0.00 0.00 0.13 0.13
11.4: 0.23 0.03 0.03 0.00 0.00 0.12 0.12
11.6: 0.23 0.03 0.02 0.00 0.00 0.12 0.11
11.8: 0.31 0.04 0.03 0.00 0.00 0.16 0.15
12.0: 0.32 0.04 0.03 0.00 0.00 0.16 0.16
12.2: 0.30 0.04 0.03 0.00 0.00 0.15 0.15
12.4: 0.31 0.04 0.04 0.00 0.00 0.15 0.16
12.6: 0.32 0.04 0.03 0.00 0.00 0.16 0.16
12.8: 0.29 0.04 0.03 0.00 0.00 0.14 0.14
13.0: 0.34 0.05 0.04 0.00 0.00 0.17 0.17
13.2: 0.32 0.05 0.04 0.00 0.00 0.16 0.16

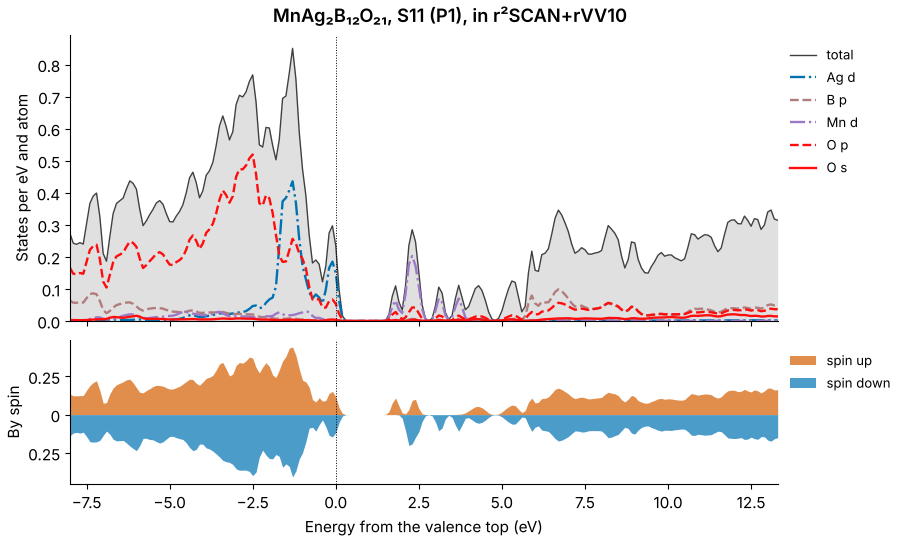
Density of states of S11, smeared by 0.1 eV. The gap on the k-mesh is 1.78 eV. The valence top has most weight on Ag d, and the conduction bottom on Mn d. No bands along a path were calculated for this cell of 36 atoms.

S153, an ordered state, has 36 atoms in the cell that was calculated.
Its relaxation, from the learned potential's structure, with the volume in Å³/atom, the pressure in GPa, the largest force in eV/Å and the energy in meV/atom above the last step's:
9.110 +1.29 0.383 +2.25
9.159 -0.11 0.220 +1.46
9.223 -0.38 0.146 +1.00
9.207 -0.06 0.073 +0.72
9.190 +0.10 0.117 +0.56
9.200 0.00 0.301 +0.37
9.214 -0.01 0.111 +0.13
9.235 -0.12 0.137 +0.05
9.231 0.00 0.061 +0.04
9.230 +0.09 0.047 +0.01
9.235 -0.05 0.040 0.00
9.236 -0.04 0.024 0.00
Relaxed:
P1; a 7.034, b 7.517, c 7.576, α 60.3, β 72.9, γ 81.8
Mn 0.201 0.260 0.629
Ag 0.196 0.603 0.971
Ag 0.209 0.917 0.277
B 0.480 0.604 0.188
B 0.505 0.604 0.524
B 0.896 0.577 0.406
B 0.950 0.919 0.040
B 0.401 0.938 0.547
B 0.520 0.946 0.832
B 0.890 0.925 0.716
B 0.985 0.255 0.369
B 0.443 0.268 0.871
B 0.515 0.257 0.183
B 0.903 0.241 0.063
B 0.975 0.582 0.711
O 0.009 0.121 0.949
O 0.963 0.792 0.245
O 0.034 0.506 0.562
O 0.707 0.178 0.162
O 0.422 0.736 0.618
O 0.382 0.391 0.683
O 0.459 0.687 0.321
O 0.947 0.456 0.299
O 0.024 0.134 0.567
O 0.907 0.843 0.928
O 0.702 0.555 0.531
O 0.472 0.066 0.940
O 0.485 0.730 0.983
O 0.363 0.013 0.692
O 0.982 0.787 0.630
O 0.936 0.456 0.919
O 0.011 0.177 0.235
O 0.703 0.990 0.681
O 0.467 0.396 0.279
O 0.384 0.071 0.348
O 0.446 0.352 0.991
Mn has 5 O at 1.95–2.18 Å; Ag has 6 O at 2.13–2.50 Å; B has 3 or 4 O at 1.34–1.63 Å.
By those neighbours, no two Mn share an anion; no two Ag share an anion; the B polyhedra share corners with one another and form sheets. All the bonds between cations and anions together form a three-dimensional network.

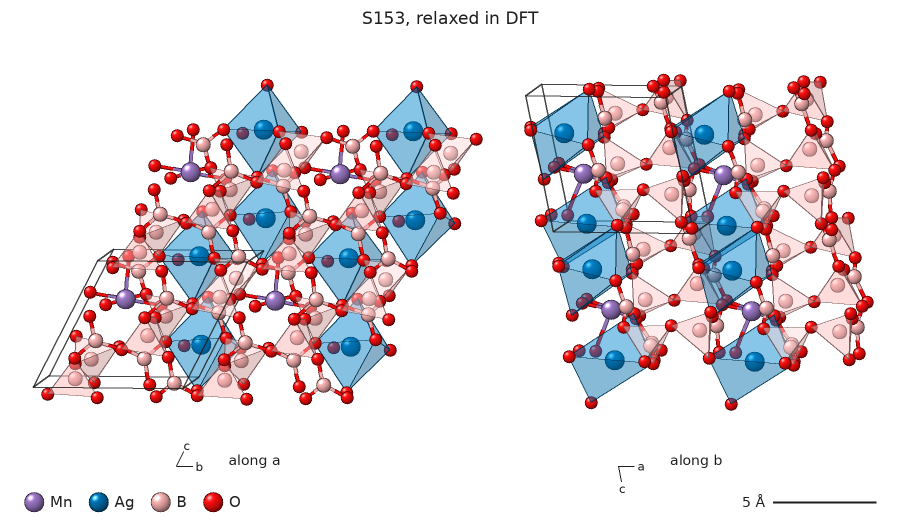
S153, relaxed in DFT, seen along a (left) and along b (right), with its conventional cell outlined. Polyhedra are drawn round Ag and B where four to nine neighbours enclose it.

Volume 9.24 Å³/atom. Energy +27.4 meV/atom above DFT's lowest, where the learned potential had +30.2 above its own lowest of these.
On the final k-mesh, 4×4×4, the largest force is 0.025 eV/Å.
The gap is 0.12 eV, and the smallest direct one 0.16 eV.
The valence top lies at k = (0.500, 0.500, 0.000) in the calculated cell's axes in the down spin, and is 64% Ag d and 34% O p. Its inverse masses along x, y and z are 0.12, 0.16 and 0.14 per electron mass.
The conduction bottom lies at k = (0.000, 0.500, 0.500) in the calculated cell's axes in the down spin, and is 60% Ag d and 35% O p. Its inverse masses along x, y and z are 0.20, 0.22 and 0.09 per electron mass.
The net moment's size is 5.00 μB for the 36 atoms, with O 0.00 to 0.12, Mn 3.67 and Ag 0.03 to 0.51 in the atoms' spheres.
The relaxation and the bands in r²SCAN+rVV10 took 9540 s on 16 CPU cores (Intel(R) Xeon(R) Processor).
The density of states per eV and atom, smeared by 0.1 eV, against the energy in eV from the valence top. An orbital's share counts only what lies in the atoms' spheres. Energies with no states are left out. Columns: total, B p, O p, Mn d, Ag d, up, down.
-8.0: 0.46 0.09 0.26 0.00 0.00 0.22 0.24
-7.8: 0.40 0.09 0.24 0.00 0.00 0.19 0.21
-7.6: 0.34 0.08 0.20 0.00 0.00 0.17 0.17
-7.4: 0.33 0.08 0.20 0.00 0.00 0.18 0.16
-7.2: 0.33 0.08 0.20 0.00 0.00 0.15 0.18
-7.0: 0.22 0.05 0.13 0.00 0.00 0.12 0.11
-6.8: 0.28 0.05 0.17 0.01 0.00 0.16 0.12
-6.6: 0.30 0.05 0.18 0.01 0.00 0.15 0.15
-6.4: 0.29 0.04 0.17 0.01 0.01 0.17 0.13
-6.2: 0.33 0.04 0.18 0.01 0.02 0.18 0.15
-6.0: 0.36 0.04 0.19 0.01 0.02 0.19 0.16
-5.8: 0.33 0.03 0.18 0.01 0.01 0.16 0.17
-5.6: 0.33 0.03 0.19 0.01 0.02 0.14 0.19
-5.4: 0.30 0.03 0.17 0.01 0.01 0.14 0.15
-5.2: 0.33 0.03 0.18 0.01 0.02 0.19 0.15
-5.0: 0.38 0.03 0.21 0.01 0.03 0.21 0.17
-4.8: 0.40 0.03 0.22 0.02 0.03 0.21 0.20
-4.6: 0.40 0.02 0.22 0.02 0.04 0.20 0.20
-4.4: 0.45 0.03 0.24 0.02 0.05 0.22 0.22
-4.2: 0.47 0.02 0.26 0.02 0.05 0.26 0.22
-4.0: 0.49 0.02 0.26 0.03 0.05 0.25 0.24
-3.8: 0.50 0.02 0.26 0.04 0.06 0.26 0.24
-3.6: 0.56 0.02 0.28 0.05 0.08 0.31 0.25
-3.4: 0.59 0.02 0.30 0.04 0.10 0.32 0.27
-3.2: 0.65 0.02 0.35 0.03 0.10 0.32 0.33
-3.0: 0.63 0.02 0.36 0.02 0.08 0.31 0.32
-2.8: 0.64 0.02 0.39 0.02 0.07 0.34 0.30
-2.6: 0.71 0.02 0.44 0.02 0.08 0.36 0.36
-2.4: 0.76 0.02 0.48 0.02 0.08 0.37 0.38
-2.2: 0.74 0.02 0.48 0.02 0.07 0.38 0.37
-2.0: 0.60 0.01 0.39 0.02 0.06 0.30 0.30
-1.8: 0.42 0.01 0.27 0.01 0.05 0.21 0.21
-1.6: 0.35 0.01 0.20 0.01 0.06 0.19 0.16
-1.4: 0.49 0.01 0.24 0.01 0.15 0.26 0.23
-1.2: 0.62 0.01 0.26 0.02 0.24 0.34 0.28
-1.0: 0.56 0.01 0.23 0.03 0.21 0.31 0.25
-0.8: 0.36 0.00 0.17 0.01 0.12 0.23 0.13
-0.6: 0.10 0.00 0.06 0.00 0.03 0.04 0.06
-0.4: 0.01 0.00 0.00 0.00 0.01 0.01 0.01
-0.2: 0.28 0.00 0.08 0.00 0.17 0.16 0.12
0.0: 0.27 0.00 0.08 0.00 0.16 0.11 0.16
0.2: 0.11 0.00 0.04 0.00 0.06 0.00 0.11
0.4: 0.01 0.00 0.01 0.00 0.01 0.00 0.01
0.6: 0.02 0.00 0.01 0.01 0.00 0.02 0.00
0.8: 0.10 0.00 0.03 0.06 0.00 0.10 0.00
1.0: 0.02 0.00 0.01 0.01 0.00 0.02 0.00
1.8: 0.02 0.00 0.00 0.01 0.00 0.00 0.02
2.0: 0.13 0.00 0.01 0.11 0.00 0.00 0.13
2.2: 0.14 0.00 0.01 0.12 0.00 0.00 0.14
2.4: 0.12 0.00 0.01 0.10 0.00 0.00 0.12
2.6: 0.01 0.00 0.00 0.01 0.00 0.00 0.01
3.0: 0.11 0.00 0.01 0.08 0.00 0.00 0.11
3.2: 0.15 0.00 0.02 0.12 0.00 0.00 0.15
3.4: 0.01 0.00 0.00 0.01 0.00 0.00 0.01
4.6: 0.01 0.00 0.00 0.00 0.00 0.01 0.00
4.8: 0.03 0.00 0.00 0.00 0.00 0.02 0.01
5.0: 0.05 0.00 0.01 0.00 0.00 0.03 0.02
5.2: 0.09 0.00 0.01 0.00 0.00 0.05 0.04
5.4: 0.08 0.00 0.01 0.00 0.00 0.03 0.05
5.6: 0.02 0.00 0.00 0.00 0.00 0.00 0.01
5.8: 0.01 0.00 0.00 0.00 0.00 0.00 0.00
6.0: 0.05 0.01 0.01 0.00 0.00 0.03 0.01
6.2: 0.21 0.05 0.03 0.00 0.00 0.13 0.08
6.4: 0.34 0.10 0.05 0.00 0.00 0.18 0.17
6.6: 0.32 0.09 0.05 0.00 0.00 0.15 0.17
6.8: 0.34 0.10 0.07 0.00 0.00 0.17 0.17
7.0: 0.31 0.09 0.06 0.00 0.00 0.15 0.16
7.2: 0.23 0.06 0.05 0.00 0.00 0.12 0.11
7.4: 0.21 0.05 0.04 0.00 0.00 0.10 0.10
7.6: 0.12 0.02 0.02 0.00 0.00 0.05 0.07
7.8: 0.08 0.01 0.01 0.00 0.00 0.03 0.05
8.0: 0.11 0.01 0.01 0.00 0.00 0.07 0.04
8.2: 0.15 0.01 0.02 0.00 0.00 0.07 0.07
8.4: 0.13 0.01 0.02 0.00 0.00 0.06 0.07
8.6: 0.15 0.01 0.02 0.00 0.00 0.08 0.06
8.8: 0.13 0.01 0.01 0.00 0.00 0.07 0.06
9.0: 0.14 0.01 0.02 0.00 0.00 0.07 0.07
9.2: 0.17 0.01 0.02 0.00 0.00 0.08 0.09
9.4: 0.14 0.01 0.02 0.00 0.00 0.07 0.07
9.6: 0.15 0.02 0.02 0.00 0.00 0.08 0.07
9.8: 0.17 0.02 0.02 0.00 0.00 0.09 0.07
10.0: 0.20 0.03 0.02 0.00 0.00 0.09 0.11
10.2: 0.22 0.03 0.02 0.00 0.00 0.11 0.11
10.4: 0.23 0.04 0.02 0.00 0.00 0.12 0.10
10.6: 0.31 0.06 0.04 0.00 0.00 0.16 0.15
10.8: 0.33 0.06 0.04 0.00 0.00 0.15 0.18
11.0: 0.32 0.06 0.04 0.00 0.00 0.16 0.15
11.2: 0.35 0.07 0.04 0.00 0.00 0.18 0.17
11.4: 0.37 0.07 0.05 0.00 0.00 0.18 0.18
11.6: 0.37 0.08 0.04 0.00 0.00 0.18 0.19
11.8: 0.40 0.08 0.05 0.00 0.00 0.21 0.20
12.0: 0.41 0.08 0.05 0.00 0.00 0.20 0.21
12.2: 0.40 0.08 0.05 0.00 0.00 0.20 0.20
12.4: 0.41 0.09 0.05 0.00 0.00 0.21 0.20
12.6: 0.41 0.09 0.05 0.00 0.00 0.21 0.20
12.8: 0.38 0.08 0.05 0.00 0.00 0.19 0.19
13.0: 0.39 0.08 0.05 0.00 0.00 0.20 0.19
13.2: 0.42 0.09 0.06 0.00 0.00 0.21 0.21

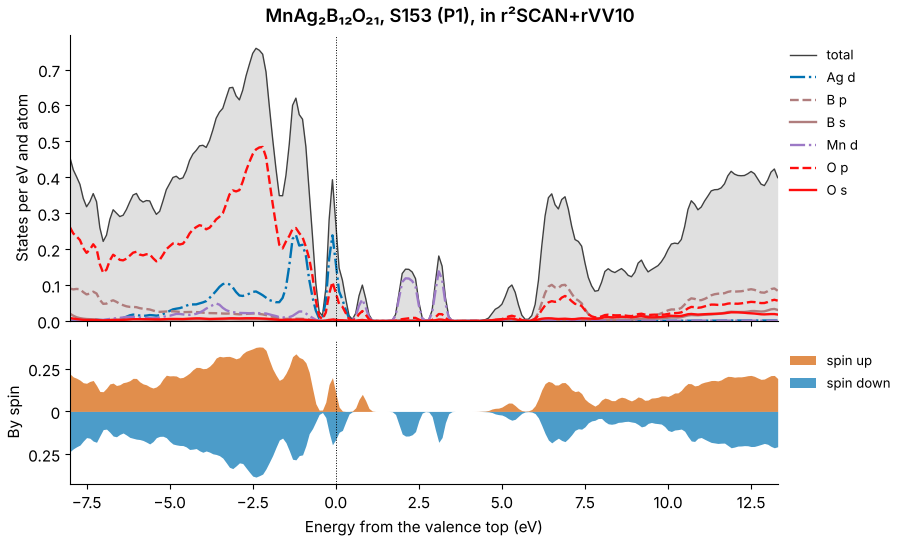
Density of states of S153, smeared by 0.1 eV. The gap on the k-mesh is 0.12 eV. The valence top has most weight on Ag d, and the conduction bottom on Ag d. No bands along a path were calculated for this cell of 36 atoms.

S2, an ordered state, has 36 atoms in the cell that was calculated.
Its relaxation, from the learned potential's structure, with the volume in Å³/atom, the pressure in GPa, the largest force in eV/Å and the energy in meV/atom above the last step's:
9.920 +0.31 0.360 +0.46
9.722 +1.20 0.386 +0.98
9.871 +0.02 0.059 0.00
9.852 +0.11 0.018 0.00
Relaxed:
P1; a 4.667, b 9.271, c 9.416, α 60.6, β 89.9, γ 89.2
Mn 0.022 0.007 0.993
Ag 0.626 0.658 0.661
Ag 0.387 0.338 0.326
B 0.992 0.682 0.131
B 0.113 0.304 0.872
B 0.952 0.184 0.687
B 0.860 0.113 0.228
B 0.016 0.860 0.818
B 0.039 0.820 0.313
B 0.738 0.395 0.008
B 0.661 0.019 0.604
B 0.253 0.989 0.418
B 0.329 0.617 0.968
B 0.708 0.593 0.380
B 0.308 0.404 0.597
O 0.192 0.573 0.111
O 0.859 0.691 0.425
O 0.118 0.313 0.564
O 0.970 0.415 0.915
O 0.825 0.880 0.689
O 0.039 0.110 0.344
O 0.248 0.753 0.828
O 0.776 0.586 0.244
O 0.309 0.402 0.741
O 0.683 0.248 0.148
O 0.703 0.157 0.616
O 0.256 0.854 0.400
O 0.865 0.812 0.974
O 0.848 0.978 0.203
O 0.877 0.216 0.824
O 0.155 0.793 0.181
O 0.133 0.025 0.787
O 0.246 0.154 0.004
O 0.558 0.528 0.958
O 0.486 0.503 0.473
O 0.459 0.027 0.494
Mn has 6 O at 1.78–2.04 Å; Ag has 7 O at 2.30–2.82 Å (uncounted ones from 2.81); B has 3 or 4 O at 1.34–1.58 Å.
By those neighbours, no two Mn share an anion; no two Ag share an anion; the B polyhedra share corners with one another and form a three-dimensional network. All the bonds between cations and anions together form a three-dimensional network.

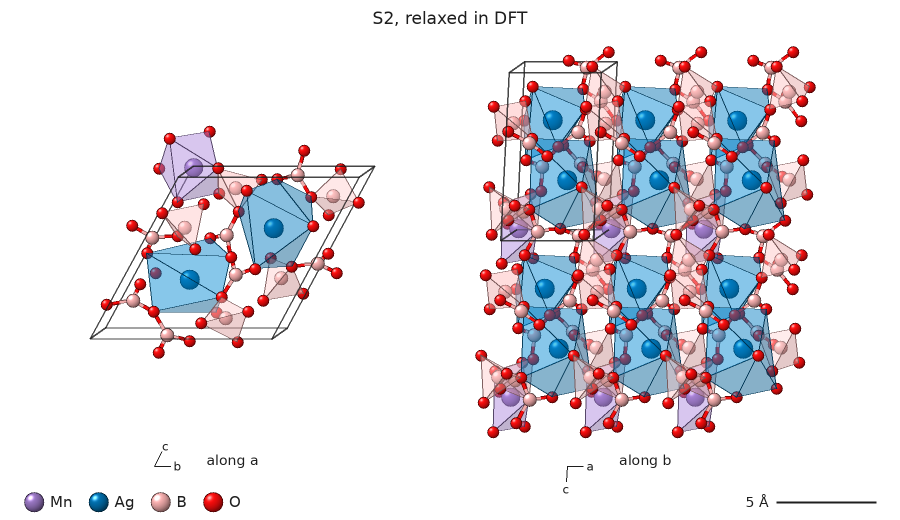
S2, relaxed in DFT, seen along a (left) and along b (right), with its conventional cell outlined. Polyhedra are drawn round Mn, Ag and B where four to nine neighbours enclose it.

Volume 9.85 Å³/atom. Energy +5.7 meV/atom above DFT's lowest, where the learned potential had +6.1 above its own lowest of these.
On the final k-mesh, 5×3×3, the largest force is 0.019 eV/Å.
The gap is 0.97 eV, and the smallest direct one 1.01 eV.
The valence top lies at k = (0.200, 0.333, 0.333) in the calculated cell's axes in the up spin, and is 74% Ag d and 23% O p. Its inverse masses along x, y and z are 0.05, 0.15 and 0.13 per electron mass.
The conduction bottom lies at k = (0.000, 0.000, 0.000) in the calculated cell's axes in the up spin, and is 58% Mn d and 37% O p. Its inverse masses along x, y and z are 0.05, 0.08 and 0.14 per electron mass.
The net moment's size is 3.00 μB for the 36 atoms, with O -0.05 to 0.06 and Mn 2.90 in the atoms' spheres.
The relaxation and the bands in r²SCAN+rVV10 took 3277 s on 16 CPU cores (Intel(R) Xeon(R) Processor).
The density of states per eV and atom, smeared by 0.1 eV, against the energy in eV from the valence top. An orbital's share counts only what lies in the atoms' spheres. Energies with no states are left out. Columns: total, B p, O p, Mn d, Ag d, up, down.
-8.0: 0.39 0.09 0.23 0.00 0.00 0.18 0.21
-7.8: 0.36 0.09 0.22 0.00 0.00 0.18 0.19
-7.6: 0.23 0.05 0.14 0.00 0.00 0.11 0.12
-7.4: 0.12 0.03 0.07 0.00 0.00 0.06 0.06
-7.2: 0.17 0.03 0.10 0.00 0.00 0.10 0.07
-7.0: 0.37 0.06 0.21 0.01 0.00 0.19 0.18
-6.8: 0.46 0.06 0.26 0.01 0.00 0.24 0.22
-6.6: 0.52 0.07 0.29 0.01 0.00 0.25 0.27
-6.4: 0.47 0.07 0.27 0.01 0.00 0.23 0.24
-6.2: 0.40 0.05 0.23 0.01 0.00 0.20 0.20
-6.0: 0.44 0.04 0.25 0.01 0.00 0.22 0.23
-5.8: 0.23 0.02 0.13 0.00 0.00 0.10 0.13
-5.6: 0.25 0.03 0.14 0.01 0.00 0.15 0.10
-5.4: 0.42 0.05 0.24 0.01 0.00 0.21 0.21
-5.2: 0.42 0.04 0.24 0.02 0.00 0.22 0.20
-5.0: 0.25 0.02 0.15 0.01 0.00 0.11 0.15
-4.8: 0.21 0.01 0.12 0.02 0.00 0.12 0.09
-4.6: 0.30 0.02 0.17 0.03 0.00 0.17 0.13
-4.4: 0.39 0.02 0.22 0.05 0.01 0.24 0.16
-4.2: 0.35 0.02 0.19 0.04 0.01 0.20 0.15
-4.0: 0.41 0.02 0.23 0.04 0.01 0.20 0.21
-3.8: 0.46 0.02 0.28 0.03 0.01 0.23 0.23
-3.6: 0.52 0.02 0.33 0.02 0.02 0.23 0.28
-3.4: 0.68 0.03 0.44 0.01 0.03 0.32 0.35
-3.2: 0.81 0.03 0.54 0.01 0.04 0.39 0.42
-3.0: 0.82 0.03 0.55 0.02 0.04 0.41 0.41
-2.8: 0.83 0.03 0.56 0.03 0.04 0.44 0.39
-2.6: 0.81 0.02 0.55 0.03 0.03 0.41 0.40
-2.4: 0.80 0.02 0.55 0.03 0.03 0.42 0.38
-2.2: 0.61 0.01 0.42 0.03 0.02 0.31 0.30
-2.0: 0.48 0.01 0.33 0.03 0.02 0.28 0.20
-1.8: 0.29 0.01 0.21 0.01 0.01 0.16 0.13
-1.6: 0.26 0.00 0.19 0.01 0.01 0.08 0.19
-1.4: 0.17 0.00 0.11 0.01 0.01 0.09 0.08
-1.2: 0.32 0.00 0.06 0.02 0.19 0.21 0.11
-1.0: 0.63 0.00 0.07 0.01 0.47 0.33 0.30
-0.8: 0.67 0.00 0.09 0.00 0.50 0.33 0.34
-0.6: 0.52 0.00 0.09 0.00 0.37 0.26 0.26
-0.4: 0.22 0.00 0.04 0.00 0.15 0.11 0.10
-0.2: 0.22 0.00 0.04 0.00 0.16 0.11 0.12
0.0: 0.31 0.00 0.06 0.00 0.22 0.16 0.15
0.2: 0.02 0.00 0.00 0.00 0.01 0.01 0.01
0.8: 0.01 0.00 0.01 0.01 0.00 0.01 0.00
1.0: 0.11 0.00 0.04 0.06 0.00 0.11 0.00
1.2: 0.02 0.00 0.01 0.01 0.00 0.02 0.00
1.4: 0.01 0.00 0.00 0.01 0.00 0.00 0.01
1.6: 0.14 0.00 0.02 0.10 0.00 0.02 0.11
1.8: 0.24 0.00 0.05 0.16 0.00 0.11 0.14
2.0: 0.16 0.00 0.02 0.12 0.00 0.01 0.15
2.2: 0.01 0.00 0.00 0.01 0.00 0.00 0.01
2.4: 0.01 0.00 0.00 0.01 0.00 0.00 0.01
2.6: 0.11 0.00 0.02 0.07 0.00 0.00 0.11
2.8: 0.03 0.00 0.00 0.02 0.00 0.00 0.03
3.2: 0.08 0.00 0.02 0.05 0.00 0.00 0.08
3.4: 0.05 0.00 0.01 0.03 0.00 0.00 0.05
4.4: 0.01 0.00 0.00 0.00 0.00 0.00 0.00
4.6: 0.04 0.00 0.00 0.00 0.00 0.02 0.02
4.8: 0.06 0.00 0.01 0.00 0.00 0.03 0.03
5.0: 0.04 0.00 0.01 0.00 0.00 0.02 0.02
5.2: 0.08 0.00 0.01 0.00 0.00 0.04 0.04
5.4: 0.10 0.00 0.01 0.00 0.00 0.05 0.05
5.6: 0.13 0.01 0.02 0.00 0.00 0.06 0.06
5.8: 0.19 0.05 0.03 0.00 0.00 0.10 0.09
6.0: 0.18 0.06 0.03 0.00 0.00 0.08 0.09
6.2: 0.08 0.03 0.01 0.00 0.00 0.04 0.04
6.4: 0.14 0.06 0.02 0.00 0.00 0.07 0.07
6.6: 0.23 0.08 0.04 0.00 0.00 0.12 0.11
6.8: 0.21 0.07 0.04 0.00 0.00 0.11 0.11
7.0: 0.12 0.03 0.02 0.00 0.00 0.07 0.05
7.2: 0.13 0.02 0.02 0.00 0.00 0.07 0.05
7.4: 0.18 0.02 0.02 0.00 0.00 0.08 0.10
7.6: 0.16 0.01 0.02 0.00 0.00 0.08 0.08
7.8: 0.17 0.01 0.02 0.00 0.00 0.09 0.08
8.0: 0.18 0.02 0.03 0.00 0.00 0.08 0.10
8.2: 0.28 0.06 0.05 0.00 0.00 0.14 0.14
8.4: 0.34 0.08 0.07 0.00 0.00 0.17 0.17
8.6: 0.28 0.07 0.05 0.00 0.00 0.14 0.14
8.8: 0.21 0.03 0.03 0.00 0.00 0.11 0.10
9.0: 0.16 0.02 0.02 0.00 0.00 0.07 0.09
9.2: 0.17 0.01 0.02 0.00 0.00 0.09 0.08
9.4: 0.22 0.02 0.02 0.00 0.00 0.11 0.11
9.6: 0.22 0.02 0.02 0.00 0.00 0.12 0.10
9.8: 0.21 0.02 0.02 0.00 0.00 0.11 0.11
10.0: 0.23 0.02 0.03 0.00 0.00 0.12 0.11
10.2: 0.25 0.03 0.03 0.00 0.00 0.12 0.13
10.4: 0.28 0.04 0.03 0.00 0.00 0.14 0.14
10.6: 0.29 0.04 0.03 0.00 0.00 0.15 0.14
10.8: 0.33 0.05 0.04 0.00 0.00 0.16 0.17
11.0: 0.29 0.05 0.03 0.00 0.00 0.15 0.14
11.2: 0.32 0.05 0.04 0.00 0.00 0.17 0.15
11.4: 0.39 0.06 0.05 0.00 0.00 0.20 0.19
11.6: 0.36 0.06 0.05 0.00 0.00 0.17 0.19
11.8: 0.37 0.07 0.05 0.00 0.00 0.19 0.18
12.0: 0.43 0.08 0.06 0.00 0.00 0.22 0.22
12.2: 0.35 0.06 0.05 0.00 0.00 0.17 0.18
12.4: 0.34 0.06 0.04 0.00 0.00 0.17 0.16
12.6: 0.37 0.06 0.05 0.00 0.00 0.18 0.19
12.8: 0.33 0.06 0.04 0.00 0.00 0.16 0.17
13.0: 0.35 0.07 0.05 0.00 0.00 0.18 0.17

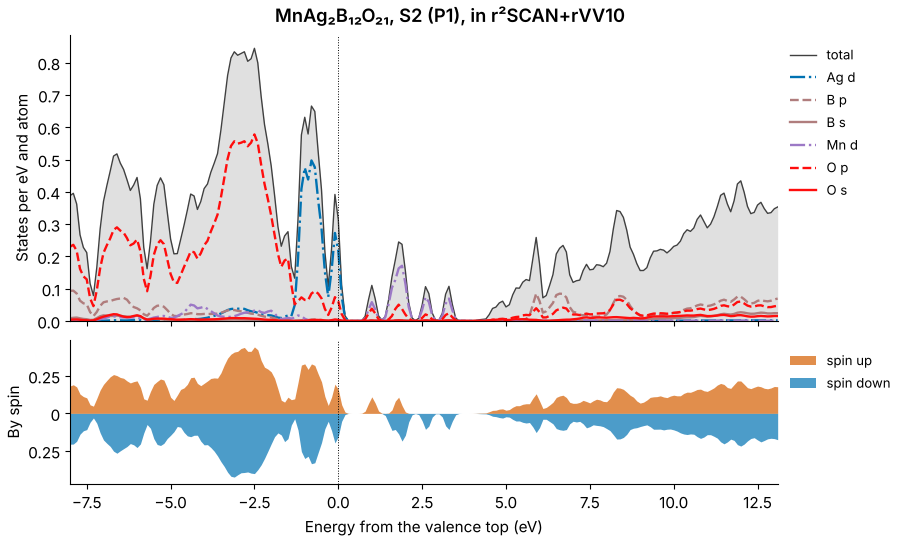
Density of states of S2, smeared by 0.1 eV. The gap on the k-mesh is 0.97 eV. The valence top has most weight on Ag d, and the conduction bottom on Mn d. No bands along a path were calculated for this cell of 36 atoms.

S291, an ordered state, has 36 atoms in the cell that was calculated.
Its relaxation, from the learned potential's structure, with the volume in Å³/atom, the pressure in GPa, the largest force in eV/Å and the energy in meV/atom above the last step's:
10.777 +0.10 0.207 +0.58
10.563 +0.66 0.210 +0.57
10.648 -0.05 0.103 +0.21
10.683 -0.15 0.074 +0.17
10.659 -0.09 0.028 +0.12
10.624 +0.02 0.058 +0.08
10.535 -0.28 0.402 +0.23
10.603 +0.06 0.032 0.00
Relaxed:
P1; a 6.991, b 7.766, c 8.190, α 80.0, β 69.6, γ 66.4
Mn 0.187 0.625 0.469
Ag 0.216 0.315 0.215
Ag 0.221 0.838 0.789
B 0.113 0.290 0.629
B 0.079 0.019 0.507
B 0.226 0.418 0.824
B 0.883 0.620 0.041
B 0.715 0.829 0.675
B 0.753 0.048 0.418
B 0.798 0.090 0.108
B 0.585 0.296 0.887
B 0.565 0.478 0.622
B 0.649 0.519 0.311
B 0.536 0.830 0.999
B 0.143 0.856 0.166
O 0.226 0.841 0.494
O 0.925 0.094 0.419
O 0.153 0.395 0.478
O 0.116 0.321 0.785
O 0.084 0.126 0.620
O 0.089 0.583 0.929
O 0.015 0.973 0.064
O 0.063 0.741 0.292
O 0.673 0.109 0.279
O 0.544 0.825 0.830
O 0.918 0.706 0.649
O 0.639 0.971 0.560
O 0.720 0.187 0.978
O 0.724 0.796 0.037
O 0.835 0.487 0.164
O 0.459 0.530 0.300
O 0.352 0.493 0.652
O 0.662 0.408 0.751
O 0.686 0.525 0.465
O 0.344 0.867 0.130
O 0.383 0.289 0.918
Mn has 6 O at 1.86–2.09 Å; Ag has 3 or 6 O at 2.19–2.76 Å; B has 3 or 4 O at 1.32–1.53 Å.
By those neighbours, no two Mn share an anion; no two Ag share an anion; the B polyhedra share corners with one another and form a three-dimensional network. All the bonds between cations and anions together form a three-dimensional network.

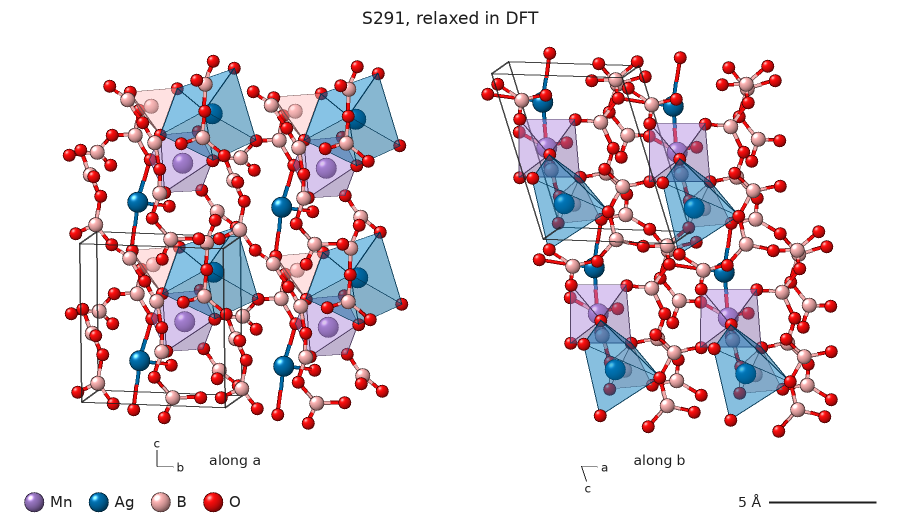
S291, relaxed in DFT, seen along a (left) and along b (right), with its conventional cell outlined. Polyhedra are drawn round Mn, Ag and B where four to nine neighbours enclose it.

Volume 10.60 Å³/atom. Energy +26.5 meV/atom above DFT's lowest, where the learned potential had +36.6 above its own lowest of these.
On the final k-mesh, 4×3×3, the largest force is 0.035 eV/Å.
The gap is 1.91 eV, and direct to within 0.005 eV.
The valence top lies at k = (0.500, 0.000, 0.000) in the calculated cell's axes in the up spin, and is 65% Ag d and 31% O p. Its inverse masses along x, y and z are 0.03, 0.16 and 0.02 per electron mass.
The conduction bottom lies at k = (0.500, 0.000, 0.333) in the calculated cell's axes in the up spin, and is 63% Mn d, 30% O p and 3% O s. Its inverse masses along x, y and z are 0.05, 0.15 and 0.03 per electron mass.
The net moment's size is 3.00 μB for the 36 atoms, with Mn 2.77 in the atoms' spheres.
The relaxation and the bands in r²SCAN+rVV10 took 3704 s on 16 CPU cores (AMD EPYC).
The density of states per eV and atom, smeared by 0.1 eV, against the energy in eV from the valence top. An orbital's share counts only what lies in the atoms' spheres. Energies with no states are left out. Columns: total, B p, O p, Mn d, Ag d, up, down.
-8.0: 0.26 0.07 0.16 0.00 0.00 0.13 0.14
-7.8: 0.18 0.05 0.11 0.00 0.00 0.09 0.09
-7.6: 0.06 0.01 0.04 0.00 0.00 0.03 0.03
-7.4: 0.24 0.05 0.14 0.00 0.00 0.13 0.11
-7.2: 0.39 0.08 0.23 0.01 0.00 0.21 0.18
-7.0: 0.40 0.09 0.24 0.01 0.00 0.20 0.21
-6.8: 0.38 0.07 0.22 0.02 0.00 0.23 0.15
-6.6: 0.45 0.06 0.25 0.03 0.00 0.25 0.20
-6.4: 0.37 0.05 0.21 0.02 0.00 0.13 0.24
-6.2: 0.30 0.04 0.17 0.01 0.00 0.15 0.15
-6.0: 0.34 0.04 0.19 0.01 0.00 0.17 0.17
-5.8: 0.33 0.04 0.18 0.01 0.00 0.16 0.17
-5.6: 0.32 0.04 0.18 0.00 0.00 0.15 0.17
-5.4: 0.32 0.04 0.18 0.01 0.00 0.17 0.15
-5.2: 0.32 0.03 0.18 0.01 0.00 0.17 0.15
-5.0: 0.35 0.03 0.19 0.01 0.00 0.19 0.16
-4.8: 0.33 0.03 0.18 0.01 0.01 0.17 0.16
-4.6: 0.30 0.02 0.17 0.01 0.01 0.14 0.15
-4.4: 0.39 0.03 0.22 0.02 0.01 0.21 0.17
-4.2: 0.48 0.03 0.27 0.03 0.01 0.25 0.23
-4.0: 0.52 0.03 0.31 0.03 0.02 0.28 0.25
-3.8: 0.58 0.03 0.35 0.03 0.02 0.29 0.28
-3.6: 0.52 0.03 0.32 0.02 0.02 0.26 0.26
-3.4: 0.50 0.02 0.31 0.02 0.02 0.25 0.25
-3.2: 0.60 0.02 0.38 0.02 0.02 0.30 0.30
-3.0: 0.68 0.02 0.44 0.02 0.03 0.34 0.34
-2.8: 0.65 0.02 0.43 0.02 0.03 0.32 0.33
-2.6: 0.68 0.02 0.46 0.01 0.04 0.33 0.36
-2.4: 0.71 0.02 0.48 0.01 0.04 0.35 0.36
-2.2: 0.57 0.01 0.38 0.02 0.04 0.29 0.28
-2.0: 0.53 0.01 0.34 0.02 0.04 0.25 0.27
-1.8: 0.55 0.01 0.35 0.02 0.07 0.30 0.25
-1.6: 0.62 0.01 0.33 0.02 0.14 0.31 0.31
-1.4: 0.69 0.01 0.29 0.04 0.24 0.37 0.32
-1.2: 0.71 0.01 0.21 0.03 0.36 0.37 0.34
-1.0: 0.64 0.01 0.20 0.02 0.32 0.35 0.29
-0.8: 0.65 0.01 0.19 0.02 0.35 0.34 0.31
-0.6: 0.19 0.00 0.05 0.01 0.11 0.11 0.08
-0.4: 0.21 0.00 0.05 0.00 0.13 0.10 0.11
-0.2: 0.28 0.00 0.07 0.01 0.16 0.12 0.15
0.0: 0.26 0.00 0.07 0.00 0.15 0.15 0.11
0.2: 0.02 0.00 0.00 0.00 0.01 0.01 0.01
1.8: 0.04 0.00 0.01 0.03 0.00 0.04 0.00
2.0: 0.09 0.00 0.03 0.05 0.00 0.09 0.00
2.2: 0.06 0.00 0.01 0.04 0.00 0.00 0.05
2.4: 0.25 0.00 0.02 0.19 0.00 0.01 0.24
2.6: 0.22 0.00 0.04 0.15 0.00 0.10 0.12
2.8: 0.04 0.00 0.01 0.02 0.00 0.03 0.01
3.2: 0.02 0.00 0.00 0.01 0.00 0.00 0.02
3.4: 0.11 0.00 0.02 0.08 0.00 0.00 0.11
3.6: 0.01 0.00 0.00 0.01 0.00 0.00 0.01
3.8: 0.01 0.00 0.00 0.01 0.00 0.00 0.01
4.0: 0.11 0.00 0.02 0.07 0.00 0.00 0.10
4.2: 0.04 0.00 0.01 0.02 0.00 0.01 0.03
4.4: 0.07 0.00 0.01 0.00 0.00 0.03 0.03
4.6: 0.07 0.00 0.01 0.00 0.00 0.04 0.03
4.8: 0.11 0.00 0.02 0.00 0.00 0.05 0.06
5.0: 0.06 0.00 0.01 0.00 0.00 0.03 0.03
5.2: 0.15 0.01 0.03 0.00 0.00 0.08 0.08
5.4: 0.07 0.00 0.01 0.00 0.00 0.03 0.04
5.6: 0.03 0.01 0.00 0.00 0.00 0.02 0.01
5.8: 0.18 0.06 0.03 0.00 0.00 0.10 0.09
6.0: 0.16 0.05 0.02 0.00 0.00 0.08 0.08
6.2: 0.23 0.06 0.04 0.00 0.00 0.12 0.11
6.4: 0.21 0.05 0.03 0.00 0.00 0.10 0.11
6.6: 0.20 0.06 0.03 0.00 0.00 0.10 0.10
6.8: 0.25 0.07 0.04 0.00 0.00 0.13 0.13
7.0: 0.28 0.07 0.05 0.00 0.00 0.14 0.14
7.2: 0.33 0.09 0.06 0.00 0.00 0.16 0.16
7.4: 0.28 0.07 0.05 0.00 0.00 0.14 0.14
7.6: 0.23 0.06 0.04 0.00 0.00 0.12 0.11
7.8: 0.29 0.07 0.05 0.00 0.00 0.15 0.14
8.0: 0.29 0.07 0.05 0.00 0.00 0.14 0.15
8.2: 0.22 0.06 0.04 0.00 0.00 0.11 0.11
8.4: 0.29 0.07 0.05 0.00 0.00 0.14 0.15
8.6: 0.25 0.06 0.04 0.00 0.00 0.12 0.13
8.8: 0.26 0.06 0.04 0.00 0.00 0.13 0.13
9.0: 0.20 0.04 0.03 0.00 0.00 0.10 0.10
9.2: 0.16 0.02 0.02 0.00 0.00 0.08 0.08
9.4: 0.17 0.02 0.02 0.00 0.00 0.08 0.08
9.6: 0.20 0.02 0.02 0.00 0.00 0.10 0.10
9.8: 0.19 0.02 0.02 0.00 0.00 0.10 0.10
10.0: 0.17 0.02 0.02 0.00 0.00 0.08 0.08
10.2: 0.20 0.02 0.02 0.00 0.00 0.10 0.10
10.4: 0.20 0.02 0.02 0.00 0.00 0.10 0.10
10.6: 0.22 0.02 0.02 0.00 0.00 0.11 0.11
10.8: 0.21 0.02 0.02 0.00 0.00 0.10 0.10
11.0: 0.21 0.02 0.02 0.00 0.00 0.10 0.11
11.2: 0.20 0.02 0.02 0.00 0.00 0.10 0.10
11.4: 0.24 0.02 0.03 0.00 0.00 0.12 0.12
11.6: 0.26 0.03 0.03 0.00 0.00 0.13 0.12
11.8: 0.27 0.03 0.03 0.00 0.00 0.14 0.14
12.0: 0.32 0.04 0.04 0.00 0.00 0.16 0.16
12.2: 0.24 0.03 0.03 0.00 0.00 0.12 0.12
12.4: 0.27 0.03 0.03 0.00 0.00 0.14 0.14
12.6: 0.23 0.03 0.03 0.00 0.00 0.12 0.11
12.8: 0.28 0.03 0.03 0.00 0.00 0.14 0.14
13.0: 0.30 0.03 0.03 0.00 0.00 0.15 0.15
13.2: 0.30 0.03 0.03 0.00 0.00 0.15 0.15
13.4: 0.30 0.03 0.03 0.00 0.00 0.15 0.15
13.6: 0.31 0.04 0.03 0.00 0.00 0.15 0.15

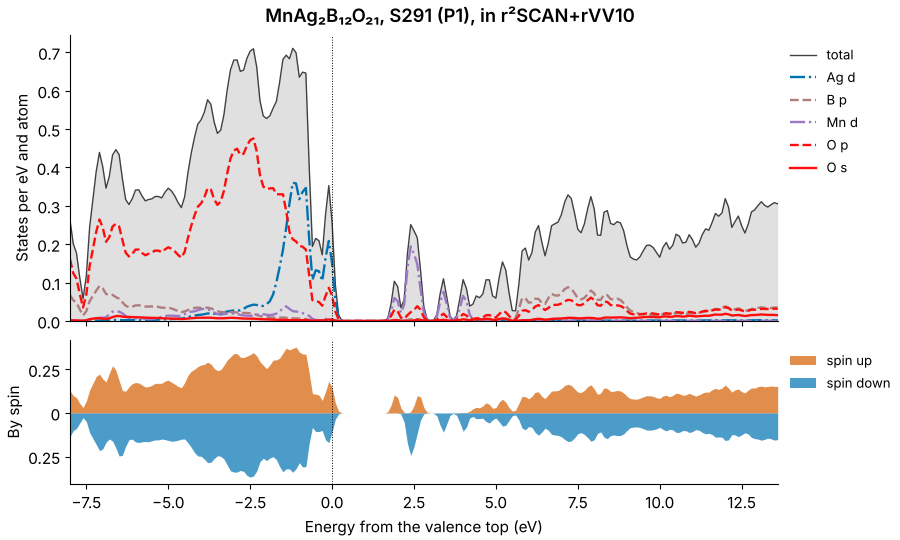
Density of states of S291, smeared by 0.1 eV. The gap on the k-mesh is 1.91 eV. The valence top has most weight on Ag d, and the conduction bottom on Mn d. No bands along a path were calculated for this cell of 36 atoms.

S3, an ordered state, has 36 atoms in the cell that was calculated.
Its relaxation, from the learned potential's structure, with the volume in Å³/atom, the pressure in GPa, the largest force in eV/Å and the energy in meV/atom above the last step's:
10.545 +0.24 0.203 +0.91
10.335 +0.92 0.204 +0.61
10.332 +0.03 0.231 +0.11
10.367 -0.15 0.040 +0.05
10.345 -0.04 0.043 +0.01
10.337 -0.06 0.022 0.00
Relaxed:
P1; a 7.137, b 7.498, c 7.987, α 79.3, β 72.1, γ 66.6
Mn 0.134 0.724 0.471
Ag 0.275 0.446 0.847
Ag 0.812 0.086 0.169
B 0.490 0.358 0.456
B 0.795 0.069 0.565
B 0.395 0.559 0.199
B 0.634 0.545 0.907
B 0.494 0.852 0.288
B 0.391 0.852 0.608
B 0.266 0.010 0.877
B 0.264 0.148 0.154
B 0.060 0.446 0.307
B 0.839 0.533 0.602
B 0.808 0.726 0.009
B 0.002 0.931 0.793
O 0.941 0.968 0.421
O 0.824 0.046 0.729
O 0.319 0.491 0.556
O 0.531 0.384 0.275
O 0.604 0.200 0.543
O 0.439 0.556 0.014
O 0.060 0.048 0.885
O 0.190 0.850 0.632
O 0.428 0.909 0.744
O 0.688 0.829 0.152
O 0.368 0.739 0.270
O 0.543 0.800 0.458
O 0.326 0.070 0.995
O 0.775 0.571 0.972
O 0.682 0.496 0.738
O 0.917 0.662 0.619
O 0.155 0.581 0.286
O 0.119 0.337 0.166
O 0.911 0.427 0.454
O 0.983 0.763 0.909
O 0.352 0.057 0.287
Mn has 6 O at 1.80–1.95 Å; Ag has 4 O at 2.23–2.57 Å; B has 3 or 4 O at 1.34–1.59 Å.
By those neighbours, no two Mn share an anion; no two Ag share an anion; the B polyhedra share corners with one another and form a three-dimensional network. All the bonds between cations and anions together form a three-dimensional network.

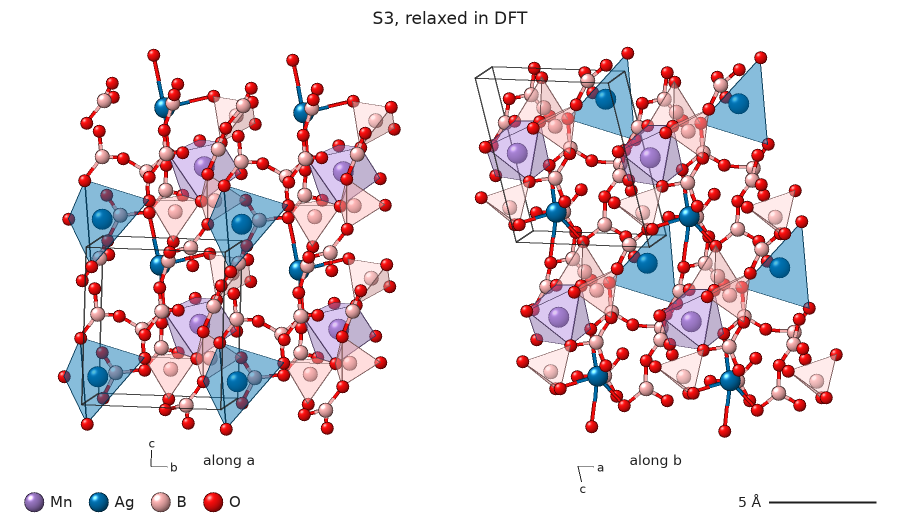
S3, relaxed in DFT, seen along a (left) and along b (right), with its conventional cell outlined. Polyhedra are drawn round Mn, Ag and B where four to nine neighbours enclose it.

Volume 10.34 Å³/atom. Energy +0.9 meV/atom above DFT's lowest, where the learned potential had +6.5 above its own lowest of these.
On the final k-mesh, 4×4×3, the largest force is 0.020 eV/Å.
The gap is 1.68 eV, and direct.
The valence top lies at k = (0.500, 0.500, 0.333) in the calculated cell's axes in the up spin, and is 66% Ag d and 28% O p. Its inverse masses along x, y and z are 0.08, 0.06 and 0.04 per electron mass.
The conduction bottom lies at k = (0.500, 0.500, 0.333) in the calculated cell's axes in the up spin, and is 65% Mn d, 28% O p and 3% O s. Its inverse masses along x, y and z are 0.05, 0.21 and 0.02 per electron mass.
The net moment's size is 3.00 μB for the 36 atoms, with O -0.01 to 0.07 and Mn 2.72 in the atoms' spheres.
The relaxation and the bands in r²SCAN+rVV10 took 4012 s on 16 CPU cores (AMD EPYC).
The density of states per eV and atom, smeared by 0.1 eV, against the energy in eV from the valence top. An orbital's share counts only what lies in the atoms' spheres. Energies with no states are left out. Columns: total, B p, O p, Mn d, Ag d, up, down.
-8.0: 0.24 0.06 0.15 0.00 0.00 0.12 0.12
-7.8: 0.34 0.08 0.20 0.00 0.00 0.17 0.16
-7.6: 0.34 0.08 0.21 0.00 0.00 0.17 0.17
-7.4: 0.23 0.05 0.14 0.01 0.00 0.13 0.11
-7.2: 0.33 0.06 0.19 0.01 0.00 0.18 0.15
-7.0: 0.40 0.07 0.23 0.01 0.00 0.21 0.18
-6.8: 0.41 0.08 0.24 0.02 0.00 0.20 0.21
-6.6: 0.38 0.07 0.22 0.01 0.00 0.20 0.18
-6.4: 0.29 0.05 0.17 0.01 0.00 0.11 0.18
-6.2: 0.31 0.05 0.18 0.01 0.00 0.17 0.15
-6.0: 0.32 0.04 0.18 0.01 0.00 0.16 0.16
-5.8: 0.37 0.04 0.21 0.01 0.00 0.20 0.17
-5.6: 0.34 0.03 0.19 0.02 0.00 0.18 0.16
-5.4: 0.31 0.03 0.17 0.01 0.00 0.15 0.16
-5.2: 0.32 0.03 0.18 0.01 0.00 0.17 0.16
-5.0: 0.33 0.03 0.19 0.01 0.00 0.15 0.18
-4.8: 0.32 0.03 0.18 0.01 0.00 0.16 0.16
-4.6: 0.33 0.03 0.19 0.01 0.00 0.18 0.15
-4.4: 0.37 0.03 0.21 0.02 0.01 0.20 0.17
-4.2: 0.47 0.03 0.28 0.02 0.01 0.23 0.23
-4.0: 0.47 0.03 0.28 0.03 0.01 0.25 0.22
-3.8: 0.51 0.03 0.30 0.03 0.02 0.26 0.24
-3.6: 0.53 0.03 0.32 0.03 0.02 0.28 0.25
-3.4: 0.54 0.03 0.33 0.02 0.02 0.27 0.27
-3.2: 0.56 0.02 0.35 0.02 0.03 0.29 0.27
-3.0: 0.60 0.02 0.38 0.02 0.03 0.28 0.31
-2.8: 0.65 0.02 0.42 0.02 0.03 0.32 0.33
-2.6: 0.71 0.02 0.47 0.02 0.03 0.37 0.34
-2.4: 0.74 0.02 0.50 0.02 0.03 0.38 0.36
-2.2: 0.62 0.02 0.42 0.02 0.03 0.30 0.32
-2.0: 0.56 0.01 0.37 0.02 0.03 0.28 0.28
-1.8: 0.56 0.01 0.37 0.02 0.04 0.28 0.28
-1.6: 0.54 0.01 0.33 0.02 0.07 0.28 0.26
-1.4: 0.51 0.01 0.29 0.02 0.10 0.25 0.26
-1.2: 0.61 0.01 0.21 0.03 0.27 0.36 0.25
-1.0: 0.75 0.00 0.15 0.01 0.47 0.38 0.37
-0.8: 0.57 0.00 0.14 0.01 0.34 0.30 0.27
-0.6: 0.35 0.00 0.08 0.00 0.22 0.16 0.19
-0.4: 0.51 0.00 0.12 0.01 0.31 0.25 0.26
-0.2: 0.19 0.00 0.05 0.01 0.11 0.12 0.07
0.0: 0.21 0.00 0.05 0.00 0.13 0.11 0.10
0.2: 0.02 0.00 0.00 0.00 0.01 0.01 0.01
1.6: 0.06 0.00 0.02 0.04 0.00 0.06 0.00
1.8: 0.09 0.00 0.02 0.05 0.00 0.07 0.02
2.0: 0.19 0.00 0.02 0.15 0.00 0.00 0.19
2.2: 0.12 0.00 0.01 0.09 0.00 0.01 0.11
2.4: 0.18 0.00 0.03 0.12 0.00 0.08 0.10
2.6: 0.05 0.00 0.01 0.03 0.00 0.05 0.01
3.0: 0.04 0.00 0.01 0.03 0.00 0.00 0.04
3.2: 0.09 0.00 0.02 0.07 0.00 0.00 0.09
3.6: 0.02 0.00 0.00 0.01 0.00 0.00 0.02
3.8: 0.10 0.00 0.02 0.06 0.00 0.00 0.09
4.0: 0.03 0.00 0.01 0.01 0.00 0.00 0.03
4.2: 0.02 0.00 0.00 0.00 0.00 0.01 0.01
4.4: 0.05 0.00 0.01 0.00 0.00 0.03 0.02
4.6: 0.07 0.00 0.01 0.00 0.00 0.04 0.03
4.8: 0.09 0.00 0.01 0.00 0.00 0.05 0.05
5.0: 0.06 0.00 0.01 0.00 0.00 0.03 0.03
5.2: 0.11 0.00 0.02 0.00 0.00 0.06 0.05
5.4: 0.12 0.00 0.02 0.00 0.00 0.05 0.06
5.6: 0.02 0.00 0.00 0.00 0.00 0.01 0.01
5.8: 0.02 0.01 0.00 0.00 0.00 0.01 0.00
6.0: 0.18 0.07 0.03 0.00 0.00 0.10 0.08
6.2: 0.09 0.03 0.01 0.00 0.00 0.03 0.06
6.4: 0.16 0.05 0.02 0.00 0.00 0.08 0.07
6.6: 0.27 0.07 0.04 0.00 0.00 0.14 0.13
6.8: 0.28 0.07 0.04 0.00 0.00 0.14 0.14
7.0: 0.23 0.06 0.04 0.00 0.00 0.12 0.11
7.2: 0.33 0.09 0.05 0.00 0.00 0.17 0.17
7.4: 0.29 0.07 0.05 0.00 0.00 0.14 0.14
7.6: 0.23 0.05 0.04 0.00 0.00 0.11 0.12
7.8: 0.19 0.03 0.03 0.00 0.00 0.10 0.10
8.0: 0.18 0.03 0.03 0.00 0.00 0.09 0.09
8.2: 0.12 0.02 0.02 0.00 0.00 0.06 0.06
8.4: 0.21 0.04 0.04 0.00 0.00 0.11 0.10
8.6: 0.30 0.06 0.05 0.00 0.00 0.16 0.15
8.8: 0.28 0.06 0.05 0.00 0.00 0.13 0.14
9.0: 0.21 0.04 0.03 0.00 0.00 0.10 0.11
9.2: 0.15 0.02 0.02 0.00 0.00 0.07 0.08
9.4: 0.16 0.02 0.02 0.00 0.00 0.08 0.08
9.6: 0.20 0.02 0.02 0.00 0.00 0.11 0.10
9.8: 0.20 0.02 0.02 0.00 0.00 0.10 0.10
10.0: 0.21 0.02 0.02 0.00 0.00 0.10 0.10
10.2: 0.24 0.03 0.03 0.00 0.00 0.12 0.12
10.4: 0.23 0.03 0.03 0.00 0.00 0.12 0.11
10.6: 0.24 0.03 0.03 0.00 0.00 0.12 0.12
10.8: 0.27 0.04 0.03 0.00 0.00 0.13 0.13
11.0: 0.25 0.04 0.03 0.00 0.00 0.13 0.12
11.2: 0.25 0.04 0.03 0.00 0.00 0.13 0.12
11.4: 0.27 0.04 0.03 0.00 0.00 0.13 0.14
11.6: 0.25 0.04 0.03 0.00 0.00 0.12 0.12
11.8: 0.26 0.04 0.03 0.00 0.00 0.13 0.13
12.0: 0.29 0.04 0.03 0.00 0.00 0.15 0.14
12.2: 0.31 0.05 0.03 0.00 0.00 0.15 0.15
12.4: 0.32 0.05 0.04 0.00 0.00 0.17 0.16
12.6: 0.29 0.04 0.03 0.00 0.00 0.14 0.15
12.8: 0.28 0.04 0.03 0.00 0.00 0.14 0.14
13.0: 0.30 0.04 0.04 0.00 0.00 0.15 0.15
13.2: 0.35 0.05 0.04 0.00 0.00 0.18 0.18
13.4: 0.36 0.05 0.04 0.00 0.00 0.19 0.18

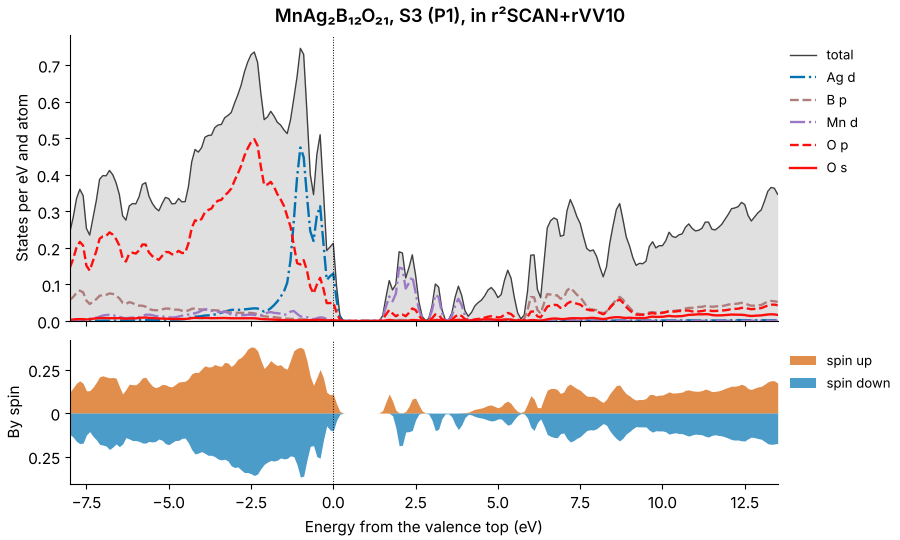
Density of states of S3, smeared by 0.1 eV. The gap on the k-mesh is 1.68 eV. The valence top has most weight on Ag d, and the conduction bottom on Mn d. No bands along a path were calculated for this cell of 36 atoms.

S38, an ordered state, has 36 atoms in the cell that was calculated.
Relaxed:
Cm; a 9.395, b 16.616, c 4.682, α 90.0, β 90.8, γ 90.0
Mn 2a 0.990 0.000 0.937
Ag 4b 0.470 0.833 0.524
B 4b 0.995 0.846 0.951
B 4b 0.249 0.604 0.073
B 4b 0.735 0.576 0.032
B 4b 0.675 0.703 0.286
B 2a 0.624 0.000 0.387
B 2a 0.415 0.000 0.769
B 4b 0.781 0.805 0.681
O 4b 0.923 0.806 0.716
O 4b 0.263 0.860 0.240
O 4b 0.194 0.653 0.864
O 4b 0.550 0.713 0.144
O 4b 0.655 0.929 0.258
O 4b 0.858 0.571 0.849
O 4b 0.894 0.904 0.111
O 2a 0.198 0.000 0.166
O 4b 0.602 0.595 0.851
O 2a 0.867 0.000 0.679
O 4b 0.711 0.764 0.470
O 2a 0.539 0.000 0.616
Mn has 5 O at 1.66–2.02 Å; Ag has 7 O at 2.39–2.79 Å (uncounted ones from 2.87); B has 3 or 4 O at 1.34–1.55 Å.
By those neighbours, no two Mn share an anion; no two Ag share an anion; the B polyhedra share corners with one another and form a three-dimensional network. All the bonds between cations and anions together form a three-dimensional network.
Volume 10.15 Å³/atom. Energy +27.8 meV/atom above DFT's lowest, where the learned potential had +20.8 above its own lowest of these.
On the final k-mesh, 5×3×3, the largest force is 0.023 eV/Å.
The gap is 1.49 eV, and direct to within 0.005 eV.
The valence top lies at k = (0.000, 0.000, 0.333) in the calculated cell's axes in the up spin, and is 56% O p and 42% Mn d. Its inverse masses along x, y and z are 0.01, 0.02 and 0.17 per electron mass.
The conduction bottom lies at k = (0.000, 0.000, 0.000) in the calculated cell's axes in the up spin, and is 68% Mn d and 27% O p. Its inverse masses along x, y and z are 0.05, 0.12 and 0.04 per electron mass.
The net moment's size is 3.00 μB for the 36 atoms, with O -0.02 to 0.33 and Mn 2.53 in the atoms' spheres.
The relaxation and the bands in r²SCAN+rVV10 took 6028 s on 16 CPU cores (Intel(R) Xeon(R) Processor).

S48, an ordered state, has 36 atoms in the cell that was calculated.
Relaxed:
P1; a 8.460, b 8.521, c 8.525, α 83.1, β 60.9, γ 65.2
Mn 0.157 0.344 0.795
Ag 0.799 0.696 0.671
Ag 0.823 0.223 0.203
B 0.296 0.610 0.681
B 0.918 0.919 0.399
B 0.355 0.008 0.869
B 0.679 0.916 0.059
B 0.828 0.368 0.857
B 0.622 0.206 0.940
B 0.215 0.769 0.436
B 0.796 0.610 0.064
B 0.555 0.111 0.596
B 0.802 0.777 0.262
B 0.251 0.865 0.149
B 0.539 0.469 0.804
O 0.142 0.566 0.790
O 0.719 0.927 0.193
O 0.189 0.157 0.923
O 0.052 0.950 0.222
O 0.768 0.229 0.944
O 0.590 0.059 0.993
O 0.316 0.689 0.528
O 0.444 0.584 0.722
O 0.374 0.874 0.973
O 0.856 0.445 0.994
O 0.025 0.308 0.705
O 0.744 0.086 0.473
O 0.867 0.780 0.376
O 0.683 0.496 0.814
O 0.523 0.981 0.703
O 0.726 0.756 0.988
O 0.013 0.854 0.513
O 0.334 0.765 0.251
O 0.503 0.325 0.874
O 0.821 0.621 0.209
O 0.403 0.264 0.608
Mn has 5 O at 1.76–2.10 Å; Ag has 5 O at 2.26–2.69 Å; B has 3 or 4 O at 1.34–1.56 Å.
By those neighbours, no two Mn share an anion; no two Ag share an anion; the B polyhedra share corners with one another and form a three-dimensional network. All the bonds between cations and anions together form a three-dimensional network.
Volume 13.47 Å³/atom. Energy +29.9 meV/atom above DFT's lowest, where the learned potential had +22.2 above its own lowest of these.
On the final k-mesh, 4×3×3, the largest force is 0.014 eV/Å.
The gap is 1.58 eV, and the smallest direct one 1.59 eV.
The valence top lies at k = (0.000, 0.333, 0.000) in the calculated cell's axes in the up spin, and is 63% Ag d, 27% O p and 7% Mn d. Its inverse masses along x, y and z are 0.02, 0.01 and 0.03 per electron mass.
The conduction bottom lies at k = (0.000, -0.333, 0.333) in the calculated cell's axes in the up spin, and is 57% Mn d, 36% O p and 3% Mn p. Its inverse masses along x, y and z are 0.04, 0.02 and 0.03 per electron mass.
The net moment's size is 3.00 μB for the 36 atoms, with Mn 2.73 in the atoms' spheres.
The relaxation and the bands in r²SCAN+rVV10 took 2917 s on 16 CPU cores (AMD EPYC).

S5, an ordered state, has 36 atoms in the cell that was calculated.
Its relaxation, from the learned potential's structure, with the volume in Å³/atom, the pressure in GPa, the largest force in eV/Å and the energy in meV/atom above the last step's:
11.095 +0.23 0.198 +0.45
10.885 +1.05 0.212 +0.68
11.013 -0.08 0.170 +0.06
11.015 -0.04 0.040 +0.01
11.019 -0.03 0.012 0.00
Relaxed:
P1; a 7.364, b 7.838, c 8.254, α 80.7, β 68.7, γ 63.3
Mn 0.151 0.702 0.494
Ag 0.338 0.457 0.854
Ag 0.833 0.008 0.215
B 0.510 0.342 0.479
B 0.804 0.055 0.590
B 0.435 0.518 0.226
B 0.676 0.515 0.927
B 0.452 0.863 0.246
B 0.289 0.969 0.564
B 0.164 0.108 0.844
B 0.242 0.152 0.096
B 0.120 0.413 0.326
B 0.871 0.516 0.617
B 0.823 0.708 0.012
B 0.994 0.912 0.812
O 0.958 0.945 0.446
O 0.813 0.024 0.755
O 0.325 0.480 0.578
O 0.564 0.345 0.300
O 0.627 0.208 0.571
O 0.491 0.510 0.043
O 0.025 0.028 0.915
O 0.194 0.843 0.644
O 0.274 0.097 0.670
O 0.679 0.821 0.152
O 0.411 0.688 0.306
O 0.396 0.971 0.396
O 0.195 0.210 0.944
O 0.811 0.548 0.979
O 0.720 0.477 0.756
O 0.916 0.661 0.629
O 0.193 0.554 0.310
O 0.212 0.299 0.188
O 0.961 0.403 0.471
O 0.995 0.742 0.908
O 0.328 0.966 0.132
Mn has 6 O at 1.83–1.97 Å; Ag has 4 or 5 O at 2.29–2.70 Å; B has 3 or 4 O at 1.32–1.57 Å.
By those neighbours, no two Mn share an anion; no two Ag share an anion; the B polyhedra share corners with one another and form a three-dimensional network. All the bonds between cations and anions together form a three-dimensional network.

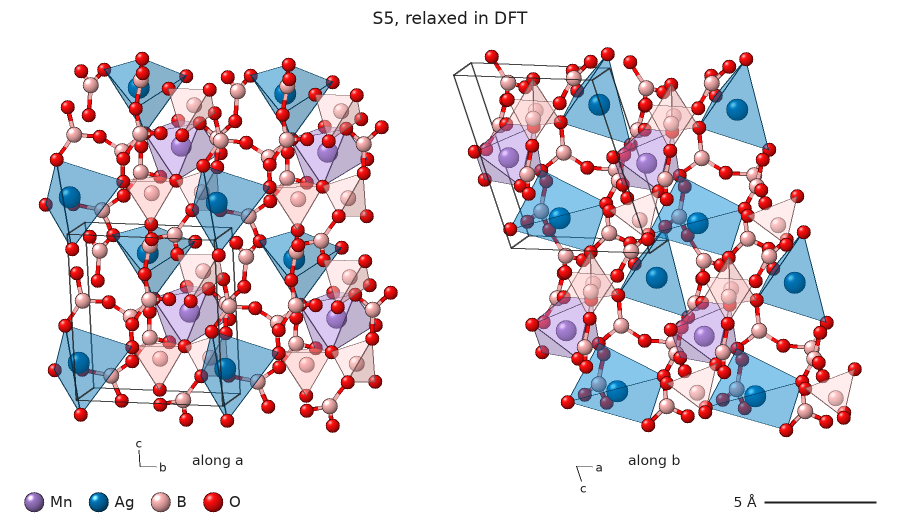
S5, relaxed in DFT, seen along a (left) and along b (right), with its conventional cell outlined. Polyhedra are drawn round Mn, Ag and B where four to nine neighbours enclose it.

Volume 11.02 Å³/atom. Energy +8.1 meV/atom above DFT's lowest, where the learned potential had +10.3 above its own lowest of these.
On the final k-mesh, 4×4×3, the largest force is 0.018 eV/Å.
The gap is 1.36 eV, and direct.
The valence top lies at k = (0.500, 0.500, 0.333) in the calculated cell's axes in the up spin, and is 68% Ag d and 26% O p. Its inverse masses along x, y and z are 0.10, 0.13 and 0.03 per electron mass.
The conduction bottom lies at k = (0.500, 0.500, 0.333) in the calculated cell's axes in the up spin, and is 64% Mn d and 29% O p. Its inverse masses along x, y and z are 0.04, 0.17 and 0.01 per electron mass.
The net moment's size is 3.00 μB for the 36 atoms, with O -0.01 to 0.06 and Mn 2.74 in the atoms' spheres.
The relaxation and the bands in r²SCAN+rVV10 took 4944 s on 16 CPU cores (AMD EPYC).
The density of states per eV and atom, smeared by 0.1 eV, against the energy in eV from the valence top. An orbital's share counts only what lies in the atoms' spheres. Energies with no states are left out. Columns: total, B p, O p, Mn d, Ag d, up, down.
-8.0: 0.16 0.04 0.10 0.00 0.00 0.08 0.08
-7.8: 0.31 0.07 0.19 0.00 0.00 0.16 0.15
-7.6: 0.31 0.07 0.19 0.00 0.00 0.16 0.15
-7.4: 0.40 0.08 0.23 0.01 0.00 0.20 0.20
-7.2: 0.33 0.05 0.19 0.02 0.00 0.20 0.13
-7.0: 0.37 0.06 0.22 0.02 0.00 0.18 0.19
-6.8: 0.43 0.07 0.25 0.02 0.00 0.23 0.20
-6.6: 0.33 0.06 0.19 0.01 0.00 0.12 0.21
-6.4: 0.29 0.05 0.17 0.01 0.00 0.16 0.13
-6.2: 0.28 0.04 0.16 0.01 0.00 0.14 0.14
-6.0: 0.39 0.05 0.22 0.01 0.00 0.22 0.17
-5.8: 0.41 0.04 0.23 0.01 0.00 0.19 0.22
-5.6: 0.31 0.03 0.17 0.01 0.00 0.14 0.17
-5.4: 0.31 0.03 0.18 0.02 0.00 0.18 0.13
-5.2: 0.36 0.04 0.20 0.01 0.00 0.17 0.19
-5.0: 0.38 0.04 0.22 0.01 0.00 0.19 0.19
-4.8: 0.33 0.03 0.19 0.01 0.00 0.15 0.18
-4.6: 0.38 0.03 0.22 0.01 0.01 0.21 0.17
-4.4: 0.48 0.03 0.29 0.02 0.01 0.26 0.22
-4.2: 0.51 0.03 0.30 0.03 0.01 0.27 0.24
-4.0: 0.51 0.03 0.30 0.03 0.02 0.26 0.24
-3.8: 0.50 0.03 0.30 0.03 0.02 0.26 0.24
-3.6: 0.45 0.02 0.28 0.02 0.01 0.23 0.22
-3.4: 0.46 0.02 0.29 0.02 0.02 0.24 0.22
-3.2: 0.58 0.02 0.37 0.02 0.03 0.30 0.29
-3.0: 0.72 0.03 0.48 0.02 0.03 0.35 0.37
-2.8: 0.75 0.02 0.51 0.01 0.03 0.36 0.39
-2.6: 0.67 0.02 0.46 0.01 0.03 0.33 0.35
-2.4: 0.57 0.01 0.38 0.02 0.03 0.31 0.26
-2.2: 0.64 0.01 0.43 0.02 0.03 0.30 0.34
-2.0: 0.60 0.01 0.41 0.02 0.04 0.32 0.28
-1.8: 0.60 0.01 0.39 0.02 0.05 0.30 0.29
-1.6: 0.50 0.01 0.32 0.02 0.05 0.26 0.25
-1.4: 0.34 0.00 0.18 0.03 0.07 0.23 0.11
-1.2: 0.47 0.00 0.07 0.01 0.33 0.25 0.22
-1.0: 0.53 0.00 0.06 0.00 0.39 0.26 0.27
-0.8: 0.54 0.00 0.09 0.00 0.38 0.26 0.28
-0.6: 0.58 0.00 0.10 0.01 0.40 0.28 0.30
-0.4: 0.37 0.00 0.08 0.01 0.23 0.21 0.16
-0.2: 0.08 0.00 0.02 0.00 0.05 0.04 0.04
0.0: 0.20 0.00 0.04 0.00 0.13 0.10 0.10
0.2: 0.01 0.00 0.00 0.00 0.01 0.01 0.01
1.2: 0.02 0.00 0.01 0.01 0.00 0.02 0.00
1.4: 0.11 0.00 0.03 0.07 0.00 0.11 0.00
1.6: 0.02 0.00 0.00 0.02 0.00 0.01 0.01
1.8: 0.19 0.00 0.02 0.15 0.00 0.00 0.19
2.0: 0.13 0.00 0.01 0.10 0.00 0.01 0.12
2.2: 0.17 0.00 0.03 0.11 0.00 0.08 0.09
2.4: 0.06 0.00 0.02 0.03 0.00 0.05 0.00
2.6: 0.01 0.00 0.00 0.00 0.00 0.00 0.00
2.8: 0.10 0.00 0.02 0.07 0.00 0.00 0.10
3.0: 0.04 0.00 0.01 0.03 0.00 0.00 0.04
3.4: 0.01 0.00 0.00 0.01 0.00 0.00 0.01
3.6: 0.09 0.00 0.02 0.06 0.00 0.00 0.09
3.8: 0.04 0.00 0.01 0.02 0.00 0.00 0.04
4.0: 0.01 0.00 0.00 0.00 0.00 0.00 0.00
4.2: 0.03 0.00 0.00 0.00 0.00 0.02 0.01
4.4: 0.04 0.00 0.00 0.00 0.00 0.02 0.02
4.6: 0.06 0.00 0.01 0.00 0.00 0.03 0.03
4.8: 0.10 0.00 0.01 0.00 0.00 0.05 0.05
5.0: 0.05 0.00 0.01 0.00 0.00 0.02 0.03
5.2: 0.11 0.00 0.01 0.00 0.00 0.06 0.05
5.4: 0.12 0.00 0.02 0.00 0.00 0.06 0.06
5.6: 0.04 0.00 0.01 0.00 0.00 0.02 0.02
5.8: 0.16 0.05 0.02 0.00 0.00 0.09 0.07
6.0: 0.23 0.06 0.03 0.00 0.00 0.11 0.12
6.2: 0.25 0.06 0.04 0.00 0.00 0.13 0.13
6.4: 0.23 0.05 0.04 0.00 0.00 0.12 0.12
6.6: 0.34 0.09 0.06 0.00 0.00 0.18 0.16
6.8: 0.33 0.09 0.06 0.00 0.00 0.16 0.17
7.0: 0.26 0.07 0.04 0.00 0.00 0.13 0.14
7.2: 0.24 0.05 0.04 0.00 0.00 0.12 0.12
7.4: 0.23 0.04 0.04 0.00 0.00 0.12 0.12
7.6: 0.21 0.03 0.03 0.00 0.00 0.10 0.11
7.8: 0.21 0.03 0.03 0.00 0.00 0.11 0.10
8.0: 0.24 0.04 0.04 0.00 0.00 0.12 0.12
8.2: 0.17 0.03 0.03 0.00 0.00 0.08 0.09
8.4: 0.19 0.03 0.03 0.00 0.00 0.10 0.10
8.6: 0.16 0.03 0.02 0.00 0.00 0.08 0.08
8.8: 0.20 0.03 0.03 0.00 0.00 0.10 0.10
9.0: 0.22 0.04 0.03 0.00 0.00 0.11 0.11
9.2: 0.21 0.03 0.02 0.00 0.00 0.10 0.10
9.4: 0.18 0.02 0.02 0.00 0.00 0.09 0.09
9.6: 0.18 0.02 0.02 0.00 0.00 0.09 0.09
9.8: 0.21 0.03 0.02 0.00 0.00 0.11 0.10
10.0: 0.21 0.02 0.02 0.00 0.00 0.11 0.10
10.2: 0.24 0.03 0.02 0.00 0.00 0.12 0.12
10.4: 0.23 0.03 0.02 0.00 0.00 0.12 0.11
10.6: 0.27 0.04 0.03 0.00 0.00 0.13 0.13
10.8: 0.30 0.04 0.03 0.00 0.00 0.16 0.15
11.0: 0.30 0.04 0.03 0.00 0.00 0.15 0.15
11.2: 0.31 0.05 0.03 0.00 0.00 0.16 0.15
11.4: 0.29 0.05 0.03 0.00 0.00 0.14 0.15
11.6: 0.26 0.04 0.03 0.00 0.00 0.14 0.13
11.8: 0.34 0.05 0.04 0.00 0.00 0.17 0.17
12.0: 0.33 0.05 0.03 0.00 0.00 0.17 0.16
12.2: 0.36 0.05 0.04 0.00 0.00 0.19 0.18
12.4: 0.34 0.05 0.04 0.00 0.00 0.17 0.17
12.6: 0.39 0.06 0.04 0.00 0.00 0.19 0.19
12.8: 0.35 0.05 0.04 0.00 0.00 0.18 0.17
13.0: 0.34 0.05 0.04 0.00 0.00 0.17 0.17

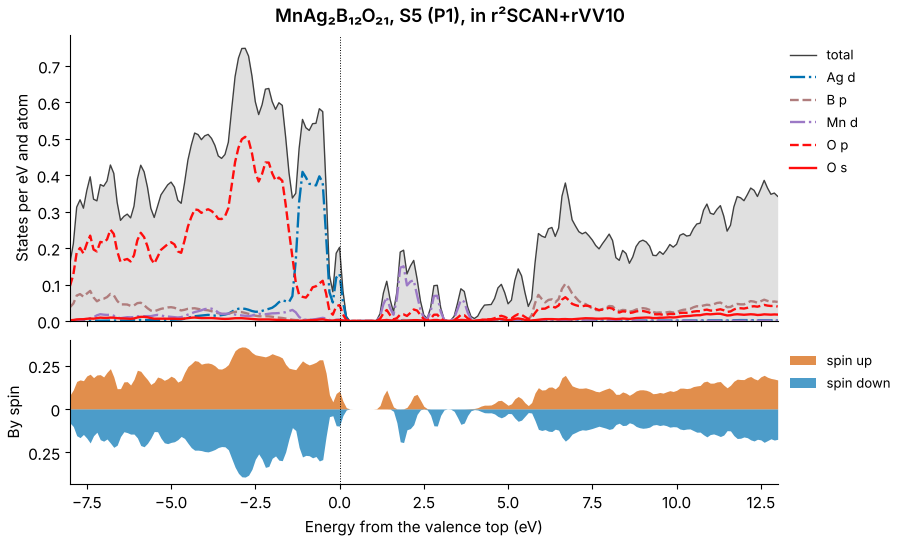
Density of states of S5, smeared by 0.1 eV. The gap on the k-mesh is 1.36 eV. The valence top has most weight on Ag d, and the conduction bottom on Mn d. No bands along a path were calculated for this cell of 36 atoms.

S7, an ordered state, has 36 atoms in the cell that was calculated.
Its relaxation, from the learned potential's structure, with the volume in Å³/atom, the pressure in GPa, the largest force in eV/Å and the energy in meV/atom above the last step's:
9.924 +0.20 0.350 +0.59
9.726 +1.21 0.385 +1.11
9.863 -0.04 0.084 +0.18
9.852 -0.10 0.114 +0.17
9.860 +0.05 0.046 +0.01
9.856 -0.03 0.030 0.00
Relaxed:
P1; a 4.650, b 9.340, c 9.399, α 60.4, β 88.6, γ 89.4
Mn 0.002 0.016 0.993
Ag 0.642 0.342 0.323
Ag 0.353 0.662 0.666
B 0.003 0.867 0.817
B 0.178 0.113 0.212
B 0.919 0.313 0.869
B 0.876 0.779 0.333
B 0.036 0.186 0.680
B 0.027 0.686 0.129
B 0.762 0.988 0.412
B 0.683 0.409 0.606
B 0.270 0.590 0.391
B 0.354 0.030 0.595
B 0.701 0.621 0.967
B 0.298 0.400 0.008
O 0.209 0.887 0.689
O 0.840 0.575 0.110
O 0.712 0.412 0.747
O 0.003 0.084 0.345
O 0.853 0.315 0.565
O 0.074 0.672 0.439
O 0.280 0.171 0.593
O 0.783 0.757 0.828
O 0.333 0.258 0.153
O 0.699 0.859 0.390
O 0.788 0.168 0.008
O 0.242 0.593 0.248
O 0.876 0.028 0.786
O 0.840 0.793 0.182
O 0.083 0.422 0.904
O 0.151 0.817 0.975
O 0.134 0.220 0.813
O 0.223 0.003 0.159
O 0.580 0.041 0.492
O 0.473 0.532 0.962
O 0.493 0.517 0.492
Mn has 6 O at 1.78–2.09 Å; Ag has 4 or 6 O at 2.29–2.66 Å; B has 3 or 4 O at 1.34–1.56 Å.
By those neighbours, no two Mn share an anion; no two Ag share an anion; the B polyhedra share corners with one another and form a three-dimensional network. All the bonds between cations and anions together form a three-dimensional network.

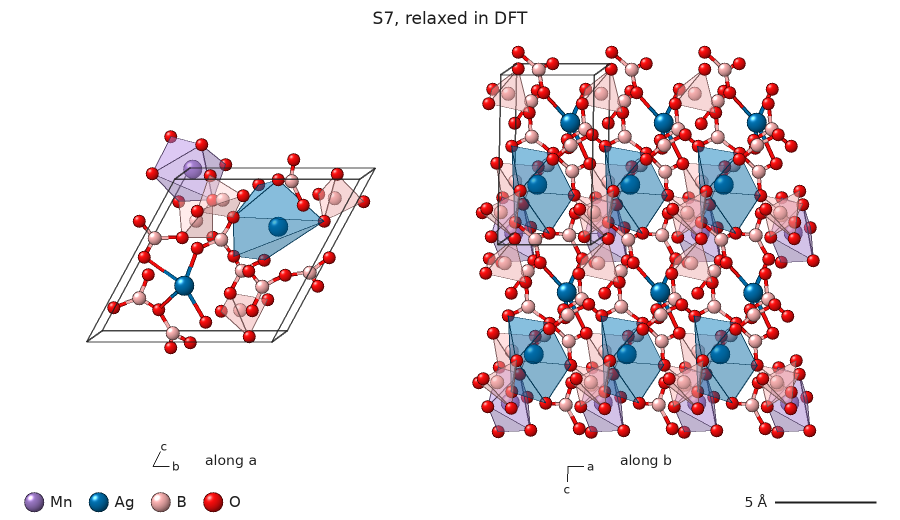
S7, relaxed in DFT, seen along a (left) and along b (right), with its conventional cell outlined. Polyhedra are drawn round Mn, Ag and B where four to nine neighbours enclose it.

Volume 9.86 Å³/atom. Energy +10.0 meV/atom above DFT's lowest, where the learned potential had +12.2 above its own lowest of these.
On the final k-mesh, 5×3×3, the largest force is 0.031 eV/Å.
The gap is 1.27 eV, and the smallest direct one 1.30 eV.
The valence top lies at k = (-0.200, -0.333, 0.333) in the calculated cell's axes in the down spin, and is 74% Ag d and 23% O p. Its inverse masses along x, y and z are 0.03, 0.11 and 0.19 per electron mass.
The conduction bottom lies at k = (0.000, 0.000, 0.000) in the calculated cell's axes in the up spin, and is 58% Mn d and 36% O p. Its inverse masses along x, y and z are 0.04, 0.08 and 0.16 per electron mass.
The net moment's size is 3.00 μB for the 36 atoms, with O -0.06 to 0.04 and Mn 2.86 in the atoms' spheres.
The relaxation and the bands in r²SCAN+rVV10 took 2080 s on 16 CPU cores (AMD EPYC).
The density of states per eV and atom, smeared by 0.1 eV, against the energy in eV from the valence top. An orbital's share counts only what lies in the atoms' spheres. Energies with no states are left out. Columns: total, B p, O p, Mn d, Ag d, up, down.
-8.0: 0.38 0.09 0.23 0.00 0.00 0.18 0.20
-7.8: 0.34 0.08 0.20 0.00 0.00 0.17 0.17
-7.6: 0.38 0.09 0.23 0.00 0.00 0.19 0.19
-7.4: 0.13 0.03 0.08 0.00 0.00 0.06 0.07
-7.2: 0.05 0.01 0.03 0.00 0.00 0.04 0.02
-7.0: 0.33 0.05 0.18 0.01 0.00 0.20 0.13
-6.8: 0.48 0.06 0.27 0.01 0.00 0.24 0.23
-6.6: 0.52 0.07 0.29 0.01 0.00 0.24 0.28
-6.4: 0.45 0.06 0.25 0.01 0.00 0.23 0.22
-6.2: 0.47 0.06 0.27 0.01 0.00 0.24 0.23
-6.0: 0.39 0.04 0.22 0.01 0.00 0.20 0.19
-5.8: 0.33 0.03 0.18 0.01 0.00 0.14 0.18
-5.6: 0.22 0.02 0.12 0.01 0.00 0.12 0.09
-5.4: 0.38 0.04 0.21 0.01 0.00 0.19 0.18
-5.2: 0.38 0.04 0.22 0.01 0.00 0.19 0.19
-5.0: 0.31 0.03 0.18 0.01 0.00 0.16 0.15
-4.8: 0.24 0.02 0.14 0.01 0.00 0.11 0.12
-4.6: 0.31 0.02 0.17 0.02 0.00 0.18 0.13
-4.4: 0.37 0.02 0.21 0.03 0.01 0.21 0.16
-4.2: 0.35 0.02 0.20 0.04 0.01 0.20 0.16
-4.0: 0.40 0.02 0.23 0.04 0.01 0.21 0.19
-3.8: 0.48 0.02 0.30 0.03 0.01 0.24 0.25
-3.6: 0.57 0.02 0.36 0.02 0.02 0.27 0.29
-3.4: 0.69 0.03 0.45 0.01 0.03 0.32 0.37
-3.2: 0.79 0.03 0.53 0.01 0.04 0.39 0.40
-3.0: 0.80 0.03 0.54 0.02 0.03 0.40 0.40
-2.8: 0.78 0.03 0.53 0.02 0.03 0.39 0.40
-2.6: 0.74 0.02 0.51 0.02 0.03 0.39 0.36
-2.4: 0.74 0.02 0.51 0.03 0.03 0.38 0.35
-2.2: 0.60 0.01 0.41 0.03 0.02 0.31 0.28
-2.0: 0.45 0.01 0.30 0.04 0.02 0.27 0.18
-1.8: 0.33 0.01 0.23 0.02 0.02 0.17 0.16
-1.6: 0.28 0.00 0.20 0.01 0.01 0.09 0.19
-1.4: 0.34 0.00 0.22 0.03 0.03 0.19 0.15
-1.2: 0.36 0.00 0.08 0.01 0.22 0.20 0.16
-1.0: 0.75 0.00 0.10 0.02 0.53 0.41 0.34
-0.8: 0.70 0.00 0.10 0.01 0.50 0.36 0.35
-0.6: 0.38 0.00 0.07 0.00 0.27 0.19 0.19
-0.4: 0.24 0.00 0.05 0.00 0.16 0.13 0.11
-0.2: 0.26 0.00 0.05 0.00 0.18 0.13 0.13
0.0: 0.29 0.00 0.06 0.00 0.20 0.15 0.14
0.2: 0.02 0.00 0.00 0.00 0.01 0.01 0.01
1.2: 0.07 0.00 0.02 0.04 0.00 0.07 0.00
1.4: 0.06 0.00 0.02 0.03 0.00 0.06 0.00
1.8: 0.06 0.00 0.01 0.04 0.00 0.03 0.03
2.0: 0.32 0.00 0.05 0.23 0.00 0.10 0.22
2.2: 0.09 0.00 0.01 0.07 0.00 0.01 0.08
2.4: 0.09 0.00 0.01 0.07 0.00 0.00 0.09
2.6: 0.01 0.00 0.00 0.01 0.00 0.00 0.01
2.8: 0.10 0.00 0.02 0.07 0.00 0.00 0.10
3.0: 0.03 0.00 0.01 0.02 0.00 0.00 0.03
3.2: 0.01 0.00 0.00 0.01 0.00 0.00 0.01
3.4: 0.11 0.00 0.02 0.07 0.00 0.00 0.11
3.6: 0.02 0.00 0.00 0.01 0.00 0.00 0.02
4.4: 0.01 0.00 0.00 0.00 0.00 0.01 0.01
4.6: 0.04 0.00 0.00 0.00 0.00 0.02 0.02
4.8: 0.06 0.00 0.01 0.00 0.00 0.03 0.03
5.0: 0.04 0.00 0.01 0.00 0.00 0.02 0.02
5.2: 0.09 0.00 0.01 0.00 0.00 0.04 0.04
5.4: 0.12 0.00 0.02 0.00 0.00 0.06 0.06
5.6: 0.12 0.01 0.02 0.00 0.00 0.06 0.06
5.8: 0.20 0.06 0.03 0.00 0.00 0.11 0.09
6.0: 0.22 0.08 0.04 0.00 0.00 0.11 0.11
6.2: 0.19 0.07 0.03 0.00 0.00 0.09 0.10
6.4: 0.09 0.04 0.01 0.00 0.00 0.04 0.05
6.6: 0.08 0.03 0.01 0.00 0.00 0.04 0.04
6.8: 0.13 0.04 0.02 0.00 0.00 0.07 0.06
7.0: 0.17 0.05 0.03 0.00 0.00 0.10 0.08
7.2: 0.21 0.05 0.03 0.00 0.00 0.10 0.11
7.4: 0.21 0.04 0.03 0.00 0.00 0.11 0.10
7.6: 0.25 0.04 0.04 0.00 0.00 0.12 0.13
7.8: 0.19 0.03 0.03 0.00 0.00 0.10 0.09
8.0: 0.15 0.02 0.02 0.00 0.00 0.08 0.07
8.2: 0.28 0.05 0.05 0.00 0.00 0.15 0.14
8.4: 0.37 0.08 0.07 0.00 0.00 0.18 0.20
8.6: 0.29 0.07 0.06 0.00 0.00 0.14 0.15
8.8: 0.19 0.03 0.03 0.00 0.00 0.10 0.09
9.0: 0.20 0.02 0.02 0.00 0.00 0.10 0.10
9.2: 0.14 0.01 0.02 0.00 0.00 0.06 0.08
9.4: 0.15 0.01 0.02 0.00 0.00 0.08 0.07
9.6: 0.20 0.02 0.02 0.00 0.00 0.10 0.10
9.8: 0.23 0.02 0.02 0.00 0.00 0.12 0.11
10.0: 0.21 0.02 0.02 0.00 0.00 0.11 0.10
10.2: 0.25 0.02 0.03 0.00 0.00 0.13 0.12
10.4: 0.25 0.03 0.03 0.00 0.00 0.12 0.13
10.6: 0.28 0.03 0.03 0.00 0.00 0.14 0.14
10.8: 0.28 0.04 0.03 0.00 0.00 0.14 0.14
11.0: 0.31 0.04 0.03 0.00 0.00 0.16 0.15
11.2: 0.32 0.05 0.04 0.00 0.00 0.17 0.16
11.4: 0.36 0.05 0.04 0.00 0.00 0.18 0.18
11.6: 0.34 0.05 0.04 0.00 0.00 0.17 0.17
11.8: 0.36 0.06 0.05 0.00 0.00 0.18 0.18
12.0: 0.35 0.06 0.05 0.00 0.00 0.17 0.18
12.2: 0.34 0.05 0.05 0.00 0.00 0.17 0.16
12.4: 0.32 0.05 0.04 0.00 0.00 0.16 0.16
12.6: 0.37 0.06 0.05 0.00 0.00 0.18 0.19
12.8: 0.32 0.05 0.04 0.00 0.00 0.15 0.16
13.0: 0.32 0.06 0.04 0.00 0.00 0.16 0.15
13.2: 0.36 0.07 0.05 0.00 0.00 0.17 0.18

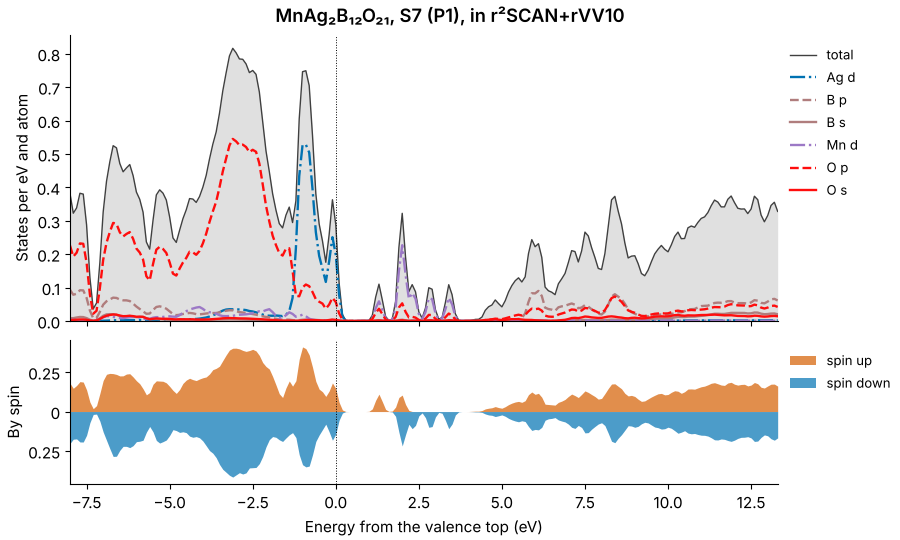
Density of states of S7, smeared by 0.1 eV. The gap on the k-mesh is 1.27 eV. The valence top has most weight on Ag d, and the conduction bottom on Mn d. No bands along a path were calculated for this cell of 36 atoms.

S86, an ordered state, has 36 atoms in the cell that was calculated.
Relaxed:
P1; a 8.323, b 8.377, c 8.669, α 113.1, β 116.1, γ 96.4
Mn 0.985 0.421 0.287
Ag 0.476 0.333 0.826
Ag 0.087 0.667 0.766
B 0.697 0.610 0.727
B 0.747 0.097 0.684
B 0.209 0.007 0.372
B 0.322 0.086 0.940
B 0.366 0.156 0.253
B 0.363 0.562 0.583
B 0.168 0.897 0.575
B 0.081 0.244 0.847
B 0.884 0.433 0.879
B 0.009 0.702 0.225
B 0.566 0.785 0.578
B 0.623 0.288 0.236
O 0.994 0.237 0.142
O 0.088 0.838 0.205
O 0.920 0.084 0.717
O 0.719 0.739 0.670
O 0.265 0.038 0.057
O 0.319 0.144 0.381
O 0.190 0.477 0.536
O 0.804 0.408 0.344
O 0.585 0.941 0.566
O 0.236 0.911 0.752
O 0.258 0.234 0.911
O 0.848 0.561 0.804
O 0.907 0.522 0.084
O 0.531 0.161 0.040
O 0.725 0.262 0.761
O 0.226 0.039 0.548
O 0.527 0.548 0.715
O 0.386 0.673 0.504
O 0.533 0.299 0.341
O 0.037 0.731 0.406
O 0.061 0.413 0.903
Mn has 3 O at 1.60–1.89 Å; Ag has 3 or 5 O at 2.30–2.68 Å; B has 3 or 4 O at 1.33–1.54 Å.
By those neighbours, no two Mn share an anion; no two Ag share an anion; the B polyhedra share corners with one another and form sheets. All the bonds between cations and anions together form a three-dimensional network.
Volume 13.02 Å³/atom. Energy +46.2 meV/atom above DFT's lowest, where the learned potential had +26.4 above its own lowest of these.
On the final k-mesh, 3×4×3, the largest force is 0.037 eV/Å.
The gap is 1.43 eV, and the smallest direct one 1.44 eV.
The valence top lies at k = (0.000, 0.000, 0.333) in the calculated cell's axes in the up spin, and is 50% O p and 47% Mn d. Its inverse masses along x, y and z are 0.04, 0.02 and 0.02 per electron mass.
The conduction bottom lies at k = (0.000, 0.500, 0.000) in the calculated cell's axes in the up spin, and is 59% Mn d and 36% O p. Its inverse masses along x, y and z are 0.04, 0.03 and 0.07 per electron mass.
The net moment's size is 3.00 μB for the 36 atoms, with Mn 2.71 in the atoms' spheres.
The relaxation and the bands in r²SCAN+rVV10 took 15494 s on 16 CPU cores (AMD EPYC).
